# The electronic structure of LiErAlPbBr9, state by state

The nominal charges in LiErAlPbBr9 are Li +1, Er +3, Al +3, Pb +2 and Br -1. A search with a learned interatomic potential found its low states, of which a few were chosen to stand for the rest. The states were relaxed in DFT (VASP 6.6.1, r²SCAN+rVV10, PAW, a cutoff of 600 eV, no spin-orbit coupling and no U), keeping their symmetry. They were picked by the potential's energies, as the lowest states of the close polymorphs and of some unlike ones, with samples of the orderings, so some low states are left out. The relaxations used a coarser k-mesh than the final energies and bands. The 4f electrons of Er were held in the core. A structure is given by its space group, its conventional cell in Å and degrees, and one atom of each site, with its Wyckoff position and fractional coordinates. Wave vectors and meshes refer to the primitive cell that was calculated, which isn't always the one printed. An atom's neighbours are those within 1.2 times the distance of its nearest, with each distance scaled by the two atoms' covalent radii, and any within the sum of those radii.

F1-1, one ordering of polymorph F1, has 26 atoms in the cell that was calculated.
Its relaxation, from the learned potential's structure, with the volume in Å³/atom, the pressure in GPa, the largest force in eV/Å and the energy in meV/atom above the last step's:
31.023 +0.40 0.253 +0.81
31.647 +0.15 0.255 +0.92
31.270 +0.02 0.015 0.00
Relaxed:
P1; a 7.010, b 7.427, c 15.976, α 84.1, β 79.4, γ 89.4
Li 0.465 0.186 0.283
Li 0.928 0.054 0.365
Er 0.378 0.878 0.480
Er 0.831 0.703 0.597
Al 0.524 0.551 0.100
Al 0.243 0.211 0.867
Pb 0.005 0.352 0.151
Pb 0.760 0.389 0.827
Br 0.810 0.025 0.220
Br 0.984 0.124 0.974
Br 0.505 0.024 0.870
Br 0.920 0.741 0.754
Br 0.636 0.541 0.230
Br 0.020 0.038 0.536
Br 0.568 0.199 0.431
Br 0.729 0.698 0.435
Br 0.181 0.549 0.534
Br 0.117 0.364 0.309
Br 0.480 0.872 0.641
Br 0.330 0.508 0.879
Br 0.263 0.736 0.098
Br 0.668 0.371 0.659
Br 0.276 0.879 0.324
Br 0.129 0.215 0.740
Br 0.444 0.249 0.091
Br 0.785 0.634 0.994
Li has 6 Br at 2.61–3.09 Å; Er has 6 Br at 2.71–2.82 Å; Al has 4 Br at 2.28–2.35 Å; Pb has 5 or 6 Br at 2.80–3.41 Å (uncounted ones from 3.46).
By those neighbours, the Li polyhedra share edges with one another and form chains; the Er polyhedra share edges with one another and form chains; no two Al share an anion; no two Pb share an anion. All the bonds between cations and anions together form sheets.

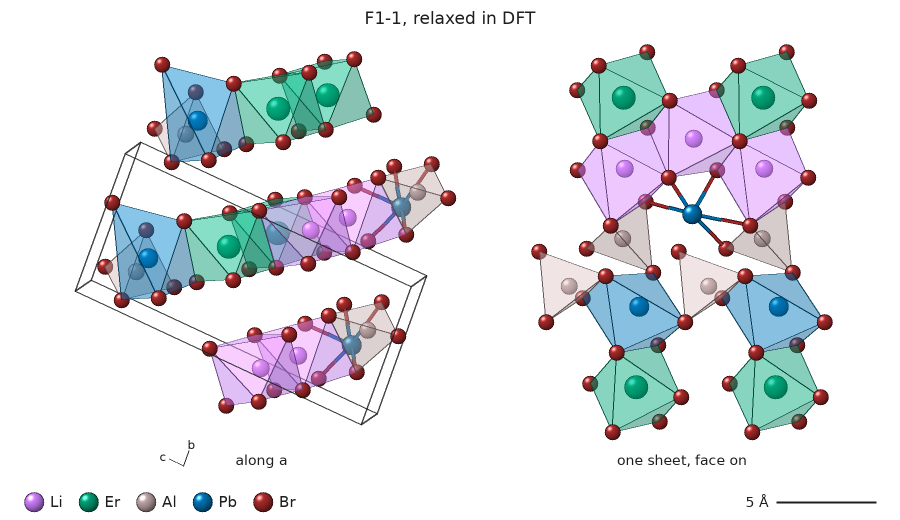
F1-1, relaxed in DFT, seen along a (left) and as one sheet, face on (right), with its conventional cell outlined. Polyhedra are drawn round Li, Er, Al and Pb where four to nine neighbours enclose it.

Volume 31.27 Å³/atom. Energy 0.0 meV/atom above DFT's lowest, where the learned potential had 0.0 above its own lowest of these.
On the final k-mesh, 4×3×2, the largest force is 0.013 eV/Å.
The gap is 4.06 eV, and the smallest direct one 4.15 eV.
The valence top lies at Γ, and is 98% Br p. Its inverse masses along x, y and z are 0.24, 0.70 and 0.06 per electron mass.
The conduction bottom lies at T_2, and is 58% Pb p, 24% Br p, 6% Er d, 5% Br s and 5% Br d. Its inverse masses along x, y and z are 1.04, 0.05 and 0.09 per electron mass.
The relaxation and the bands in r²SCAN+rVV10 took 1081 s on 60 CPU cores (Intel(R) Xeon(R) Processor).
The bands nearest the valence top, in eV from it:
Γ: -0.49 -0.41 -0.32 -0.30 -0.29 -0.26 -0.11 0.00 4.35 4.42 4.65 4.71 4.79 4.82 4.85 4.98
X: -0.54 -0.52 -0.50 -0.44 -0.35 -0.33 -0.26 -0.14 4.33 4.48 4.68 4.74 4.76 4.84 4.89 4.94
Y: -0.52 -0.50 -0.47 -0.42 -0.35 -0.24 -0.21 -0.10 4.07 4.32 4.48 4.51 4.62 4.74 4.91 4.98
Z: -0.45 -0.42 -0.33 -0.30 -0.28 -0.27 -0.07 0.00 4.35 4.42 4.63 4.71 4.77 4.82 4.85 4.94
R_2: -0.60 -0.55 -0.52 -0.47 -0.38 -0.29 -0.25 -0.17 4.07 4.35 4.43 4.50 4.65 4.70 4.90 5.08
T_2: -0.55 -0.52 -0.44 -0.41 -0.35 -0.23 -0.21 -0.09 4.06 4.32 4.46 4.50 4.62 4.77 4.91 4.95
U_2: -0.53 -0.51 -0.45 -0.43 -0.35 -0.31 -0.28 -0.14 4.32 4.49 4.69 4.72 4.75 4.87 4.88 4.95
V_2: -0.58 -0.52 -0.51 -0.44 -0.38 -0.31 -0.26 -0.19 4.09 4.32 4.43 4.50 4.65 4.70 4.91 5.04
0.2 of the way from Γ to X: -0.49 -0.42 -0.35 -0.31 -0.29 -0.27 -0.11 -0.02 4.34 4.42 4.65 4.72 4.78 4.81 4.86 4.96
0.4 of the way from Γ to X: -0.50 -0.44 -0.41 -0.33 -0.31 -0.29 -0.13 -0.07 4.33 4.42 4.66 4.73 4.77 4.80 4.87 4.94
0.6 of the way from Γ to X: -0.52 -0.47 -0.44 -0.37 -0.34 -0.31 -0.17 -0.11 4.32 4.45 4.67 4.73 4.77 4.81 4.88 4.94
0.8 of the way from Γ to X: -0.53 -0.50 -0.48 -0.42 -0.34 -0.33 -0.24 -0.13 4.32 4.47 4.68 4.74 4.76 4.83 4.88 4.94
0.2 of the way from Y to Γ: -0.54 -0.49 -0.46 -0.40 -0.33 -0.25 -0.19 -0.09 4.10 4.34 4.49 4.53 4.62 4.73 4.90 5.00
0.4 of the way from Y to Γ: -0.55 -0.48 -0.43 -0.35 -0.30 -0.26 -0.14 -0.06 4.19 4.40 4.52 4.59 4.63 4.71 4.88 4.99
0.6 of the way from Y to Γ: -0.52 -0.47 -0.40 -0.31 -0.29 -0.26 -0.11 -0.03 4.29 4.43 4.55 4.64 4.69 4.73 4.85 4.97
0.8 of the way from Y to Γ: -0.50 -0.43 -0.37 -0.30 -0.29 -0.25 -0.10 -0.01 4.34 4.42 4.62 4.69 4.76 4.80 4.84 4.97
0.2 of the way from Γ to Z: -0.48 -0.41 -0.32 -0.30 -0.28 -0.26 -0.10 0.00 4.35 4.42 4.65 4.71 4.79 4.82 4.86 4.98
0.4 of the way from Γ to Z: -0.48 -0.42 -0.32 -0.30 -0.28 -0.27 -0.10 0.00 4.35 4.42 4.64 4.71 4.78 4.82 4.86 4.97
0.6 of the way from Γ to Z: -0.46 -0.42 -0.32 -0.30 -0.28 -0.27 -0.09 0.00 4.35 4.42 4.63 4.71 4.77 4.82 4.85 4.96
0.8 of the way from Γ to Z: -0.45 -0.42 -0.33 -0.30 -0.28 -0.27 -0.08 0.00 4.35 4.42 4.63 4.71 4.77 4.82 4.85 4.95
0.2 of the way from R_2 to Γ: -0.59 -0.53 -0.50 -0.45 -0.40 -0.29 -0.26 -0.17 4.11 4.37 4.46 4.51 4.64 4.70 4.91 5.05
0.4 of the way from R_2 to Γ: -0.58 -0.50 -0.48 -0.41 -0.37 -0.30 -0.22 -0.15 4.22 4.42 4.52 4.55 4.62 4.71 4.91 4.98
0.6 of the way from R_2 to Γ: -0.54 -0.48 -0.45 -0.35 -0.33 -0.27 -0.17 -0.08 4.31 4.43 4.56 4.64 4.66 4.74 4.87 4.93
0.8 of the way from R_2 to Γ: -0.51 -0.45 -0.38 -0.31 -0.30 -0.25 -0.12 -0.02 4.34 4.42 4.61 4.70 4.75 4.79 4.85 4.94
0.2 of the way from Γ to T_2: -0.52 -0.43 -0.37 -0.30 -0.29 -0.24 -0.10 -0.01 4.34 4.42 4.61 4.70 4.75 4.79 4.85 4.97
0.4 of the way from Γ to T_2: -0.53 -0.47 -0.40 -0.31 -0.29 -0.25 -0.10 -0.03 4.29 4.44 4.55 4.64 4.68 4.71 4.87 4.96
0.6 of the way from Γ to T_2: -0.54 -0.51 -0.42 -0.34 -0.30 -0.26 -0.13 -0.06 4.18 4.41 4.51 4.59 4.63 4.70 4.89 4.98
0.8 of the way from Γ to T_2: -0.54 -0.52 -0.44 -0.38 -0.33 -0.24 -0.18 -0.08 4.09 4.35 4.48 4.53 4.62 4.75 4.90 4.97
0.2 of the way from U_2 to Γ: -0.52 -0.49 -0.45 -0.42 -0.33 -0.32 -0.25 -0.13 4.32 4.48 4.69 4.72 4.75 4.86 4.88 4.94
0.4 of the way from U_2 to Γ: -0.51 -0.46 -0.43 -0.38 -0.33 -0.31 -0.18 -0.11 4.32 4.45 4.67 4.73 4.76 4.84 4.87 4.94
0.6 of the way from U_2 to Γ: -0.50 -0.44 -0.40 -0.34 -0.32 -0.29 -0.13 -0.07 4.32 4.43 4.66 4.72 4.78 4.82 4.86 4.94
0.8 of the way from U_2 to Γ: -0.49 -0.42 -0.35 -0.31 -0.29 -0.27 -0.11 -0.02 4.34 4.42 4.65 4.72 4.78 4.82 4.86 4.96
0.2 of the way from Γ to V_2: -0.50 -0.45 -0.39 -0.31 -0.30 -0.26 -0.10 -0.03 4.35 4.40 4.62 4.70 4.75 4.79 4.84 4.98
0.4 of the way from Γ to V_2: -0.56 -0.49 -0.43 -0.37 -0.33 -0.28 -0.13 -0.08 4.30 4.41 4.54 4.65 4.68 4.76 4.85 4.98
0.6 of the way from Γ to V_2: -0.61 -0.51 -0.49 -0.42 -0.35 -0.30 -0.22 -0.12 4.21 4.40 4.50 4.59 4.62 4.72 4.89 5.00
0.8 of the way from Γ to V_2: -0.60 -0.52 -0.52 -0.43 -0.36 -0.32 -0.26 -0.16 4.12 4.35 4.47 4.53 4.63 4.70 4.91 5.02
The density of states per eV and atom, smeared by 0.1 eV, against the energy in eV from the valence top. An orbital's share counts only what lies in the atoms' spheres. Energies with no states are left out. Columns: total, Al s, Br p, Br d, Er s, Er p, Er d, Pb s, Pb p.
-7.2: 0.13 0.00 0.01 0.00 0.00 0.00 0.00 0.07 0.00
-7.0: 0.30 0.00 0.02 0.00 0.00 0.00 0.00 0.17 0.00
-6.8: 0.31 0.00 0.02 0.00 0.00 0.00 0.00 0.18 0.00
-6.6: 0.03 0.00 0.00 0.00 0.00 0.00 0.00 0.02 0.00
-5.2: 0.04 0.01 0.01 0.00 0.00 0.00 0.00 0.00 0.00
-5.0: 0.51 0.08 0.18 0.00 0.00 0.00 0.00 0.00 0.00
-4.8: 0.22 0.03 0.08 0.00 0.00 0.00 0.00 0.00 0.00
-3.6: 0.04 0.00 0.02 0.00 0.00 0.00 0.00 0.00 0.00
-3.4: 0.34 0.00 0.15 0.00 0.00 0.00 0.00 0.00 0.01
-3.2: 0.92 0.00 0.42 0.00 0.01 0.00 0.00 0.00 0.01
-3.0: 1.10 0.00 0.52 0.00 0.04 0.00 0.01 0.00 0.01
-2.8: 0.65 0.00 0.31 0.00 0.04 0.00 0.01 0.00 0.00
-2.6: 0.61 0.00 0.29 0.00 0.01 0.01 0.02 0.00 0.01
-2.4: 1.15 0.00 0.56 0.00 0.00 0.03 0.04 0.00 0.02
-2.2: 1.31 0.00 0.66 0.00 0.00 0.03 0.05 0.00 0.02
-2.0: 1.35 0.00 0.70 0.00 0.00 0.03 0.06 0.00 0.02
-1.8: 1.20 0.00 0.63 0.00 0.00 0.02 0.05 0.00 0.01
-1.6: 1.24 0.00 0.68 0.00 0.00 0.03 0.04 0.00 0.01
-1.4: 1.32 0.00 0.74 0.00 0.00 0.03 0.03 0.00 0.01
-1.2: 1.49 0.00 0.87 0.00 0.00 0.03 0.02 0.01 0.01
-1.0: 1.70 0.00 1.02 0.00 0.00 0.03 0.02 0.01 0.01
-0.8: 1.64 0.00 1.00 0.00 0.00 0.02 0.02 0.01 0.00
-0.6: 1.45 0.00 0.88 0.00 0.00 0.02 0.01 0.02 0.00
-0.4: 1.33 0.00 0.82 0.00 0.00 0.01 0.01 0.03 0.01
-0.2: 0.89 0.00 0.54 0.00 0.00 0.00 0.00 0.03 0.01
0.0: 0.25 0.00 0.15 0.00 0.00 0.00 0.00 0.01 0.00
0.2: 0.01 0.00 0.01 0.00 0.00 0.00 0.00 0.00 0.00
4.0: 0.07 0.00 0.01 0.00 0.00 0.00 0.00 0.00 0.02
4.2: 0.25 0.00 0.03 0.01 0.00 0.00 0.01 0.00 0.07
4.4: 0.61 0.00 0.07 0.02 0.00 0.00 0.10 0.00 0.14
4.6: 0.84 0.00 0.08 0.03 0.00 0.00 0.26 0.00 0.14
4.8: 0.81 0.00 0.09 0.02 0.00 0.00 0.20 0.00 0.15
5.0: 0.67 0.00 0.09 0.02 0.00 0.00 0.14 0.00 0.13
5.2: 0.42 0.00 0.05 0.01 0.00 0.00 0.14 0.00 0.05
5.4: 0.52 0.01 0.04 0.02 0.00 0.00 0.30 0.00 0.01
5.6: 0.72 0.05 0.09 0.03 0.00 0.00 0.31 0.00 0.01
5.8: 0.44 0.07 0.09 0.02 0.00 0.00 0.06 0.00 0.01
6.0: 0.04 0.01 0.01 0.00 0.00 0.00 0.00 0.00 0.00
6.2: 0.01 0.00 0.00 0.00 0.00 0.00 0.00 0.00 0.00
6.4: 0.24 0.00 0.02 0.02 0.00 0.00 0.02 0.00 0.00
6.6: 0.63 0.00 0.05 0.04 0.01 0.00 0.07 0.00 0.01
6.8: 0.80 0.00 0.07 0.05 0.01 0.01 0.16 0.00 0.01
7.0: 0.86 0.00 0.08 0.06 0.01 0.01 0.22 0.00 0.01
7.2: 0.74 0.00 0.07 0.05 0.01 0.01 0.19 0.00 0.01
7.4: 0.67 0.00 0.07 0.04 0.01 0.01 0.15 0.00 0.01
7.6: 0.26 0.00 0.03 0.02 0.01 0.00 0.04 0.00 0.00
7.8: 0.39 0.00 0.03 0.03 0.01 0.01 0.02 0.00 0.00
8.0: 0.65 0.00 0.06 0.04 0.02 0.03 0.03 0.00 0.01
8.2: 0.64 0.00 0.05 0.05 0.03 0.02 0.03 0.00 0.01
8.4: 0.73 0.00 0.06 0.06 0.03 0.02 0.02 0.00 0.01
8.6: 0.74 0.00 0.06 0.07 0.03 0.02 0.02 0.00 0.01
8.8: 0.80 0.00 0.06 0.08 0.02 0.02 0.02 0.00 0.01
9.0: 0.86 0.00 0.07 0.09 0.02 0.03 0.02 0.00 0.01
9.2: 0.78 0.00 0.06 0.08 0.02 0.02 0.02 0.00 0.01
9.4: 0.84 0.00 0.07 0.09 0.01 0.02 0.02 0.00 0.01
9.6: 0.83 0.00 0.07 0.09 0.01 0.02 0.02 0.00 0.01
9.8: 0.90 0.00 0.07 0.10 0.01 0.02 0.02 0.00 0.01
10.0: 0.97 0.00 0.08 0.11 0.01 0.03 0.02 0.00 0.01
10.2: 0.96 0.00 0.08 0.11 0.01 0.03 0.02 0.00 0.01
10.4: 0.92 0.00 0.08 0.11 0.01 0.04 0.02 0.00 0.01
10.6: 0.95 0.00 0.09 0.12 0.01 0.04 0.02 0.00 0.01
10.8: 0.98 0.00 0.09 0.12 0.00 0.05 0.02 0.00 0.01
11.0: 0.90 0.00 0.08 0.11 0.00 0.06 0.02 0.00 0.01
11.2: 0.89 0.00 0.08 0.12 0.00 0.07 0.02 0.00 0.01
11.4: 0.90 0.00 0.08 0.12 0.00 0.07 0.02 0.00 0.01

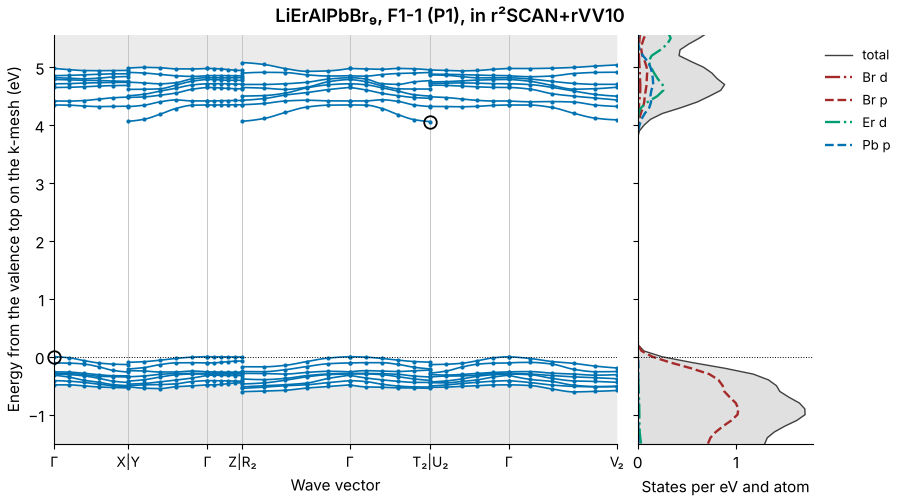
Bands and density of states of F1-1, in its cell of 26 atoms. The gap is 4.06 eV and indirect. The valence top lies at Γ with most weight on Br p, and the conduction bottom at T₂ with most on Pb p. Dots are calculated levels and lines join them in order of energy; only 16 bands round the valence top were kept, and any others lie in the grey areas. Rings mark the band edges.

F1-3, an ordering of polymorph F1, has 52 atoms in the cell that was calculated.
Its relaxation, from the learned potential's structure, with the volume in Å³/atom, the pressure in GPa, the largest force in eV/Å and the energy in meV/atom above the last step's:
31.349 +0.38 0.245 +0.87
31.980 +0.14 0.247 +0.98
31.561 +0.02 0.025 0.00
Relaxed:
P1; a 10.177, b 10.264, c 16.123, α 102.1, β 93.1, γ 92.9
Li 0.880 0.681 0.280
Li 0.349 0.161 0.283
Li 0.068 0.002 0.366
Li 0.310 0.943 0.792
Er 0.243 0.378 0.489
Er 0.933 0.243 0.603
Er 0.755 0.886 0.484
Er 0.435 0.752 0.608
Al 0.011 0.457 0.099
Al 0.998 0.780 0.870
Al 0.509 0.952 0.100
Al 0.478 0.252 0.865
Pb 0.571 0.508 0.370
Pb 0.175 0.815 0.144
Pb 0.806 0.439 0.830
Pb 0.674 0.299 0.129
Br 0.612 0.574 0.207
Br 0.558 0.429 0.976
Br 0.770 0.746 0.869
Br 0.902 0.179 0.755
Br 0.946 0.405 0.226
Br 0.011 0.982 0.539
Br 0.843 0.632 0.433
Br 0.981 0.295 0.441
Br 0.189 0.645 0.534
Br 0.130 0.755 0.306
Br 0.191 0.334 0.647
Br 0.088 0.578 0.877
Br 0.233 0.490 0.097
Br 0.845 0.490 0.663
Br 0.287 0.414 0.326
Br 0.060 0.849 0.750
Br 0.903 0.652 0.091
Br 0.918 0.287 0.993
Br 0.107 0.076 0.223
Br 0.070 0.944 0.987
Br 0.256 0.204 0.866
Br 0.406 0.708 0.762
Br 0.451 0.907 0.231
Br 0.500 0.474 0.551
Br 0.315 0.123 0.434
Br 0.490 0.798 0.439
Br 0.683 0.145 0.534
Br 0.630 0.236 0.296
Br 0.703 0.825 0.639
Br 0.586 0.065 0.875
Br 0.733 0.992 0.097
Br 0.356 0.997 0.649
Br 0.804 0.922 0.326
Br 0.535 0.334 0.747
Br 0.402 0.148 0.093
Br 0.419 0.779 0.998
Li has 4 to 6 Br at 2.55–3.02 Å (uncounted ones from 3.12); Er has 6 Br at 2.64–2.94 Å; Al has 4 Br at 2.27–2.36 Å; Pb has 5 to 7 Br at 2.84–3.39 Å (uncounted ones from 3.49).
By those neighbours, the Li polyhedra share edges with one another and form isolated groups; the Er polyhedra share edges with one another and form chains; no two Al share an anion; the Pb polyhedra share edges with one another and form isolated groups. All the bonds between cations and anions together form sheets.

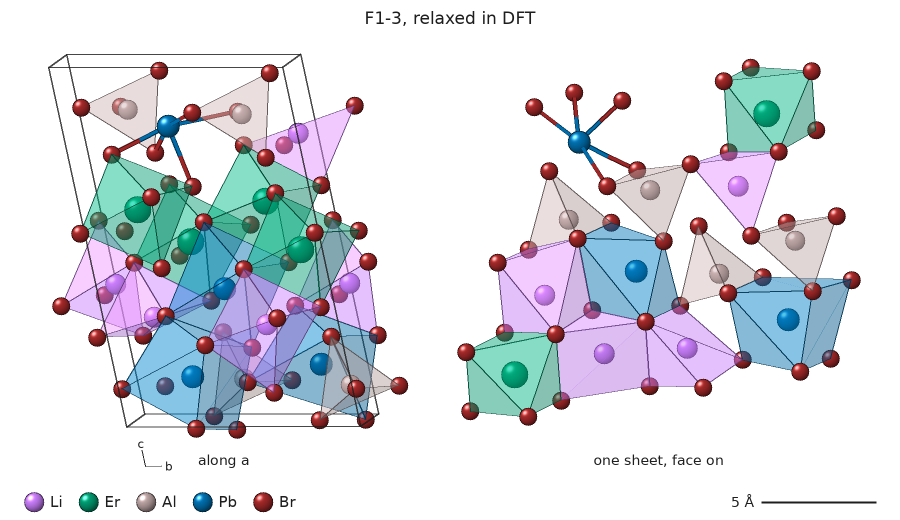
F1-3, relaxed in DFT, seen along a (left) and as one sheet, face on (right), with its conventional cell outlined. Polyhedra are drawn round Li, Er, Al and Pb where four to nine neighbours enclose it.

Volume 31.56 Å³/atom. Energy +6.4 meV/atom above DFT's lowest, where the learned potential had +7.3 above its own lowest of these.
On the final k-mesh, 3×3×2, the largest force is 0.020 eV/Å.
The gap is 4.01 eV, and direct.
The valence top lies at k = (0.000, 0.000, 0.500) in the calculated cell's axes, and is 75% Br p and 21% Pb s. Its inverse masses along x, y and z are 0.22, 0.25 and 0.14 per electron mass.
The conduction bottom lies at k = (0.000, 0.000, 0.500) in the calculated cell's axes, and is 61% Pb p, 23% Br p, 6% Br d, 5% Br s and 3% Er d. Its inverse masses along x, y and z are 0.57, 0.63 and 0.18 per electron mass.
The relaxation and the bands in r²SCAN+rVV10 took 3037 s on 60 CPU cores (Intel(R) Xeon(R) Processor).
The density of states per eV and atom, smeared by 0.1 eV, against the energy in eV from the valence top. An orbital's share counts only what lies in the atoms' spheres. Energies with no states are left out. Columns: total, Br p, Br d, Er d, Pb s, Pb p.
-7.4: 0.03 0.00 0.00 0.00 0.02 0.00
-7.2: 0.17 0.01 0.00 0.00 0.10 0.00
-7.0: 0.36 0.02 0.00 0.00 0.21 0.00
-6.8: 0.21 0.01 0.00 0.00 0.12 0.00
-5.2: 0.12 0.04 0.00 0.00 0.00 0.00
-5.0: 0.23 0.08 0.00 0.00 0.00 0.00
-4.8: 0.11 0.04 0.00 0.00 0.00 0.00
-4.6: 0.28 0.10 0.00 0.00 0.00 0.00
-4.4: 0.03 0.01 0.00 0.00 0.00 0.00
-3.6: 0.09 0.04 0.00 0.00 0.00 0.00
-3.4: 0.38 0.17 0.00 0.00 0.00 0.01
-3.2: 0.81 0.37 0.00 0.01 0.00 0.01
-3.0: 0.93 0.43 0.00 0.01 0.00 0.01
-2.8: 0.88 0.41 0.00 0.01 0.00 0.01
-2.6: 0.94 0.45 0.00 0.02 0.00 0.01
-2.4: 1.11 0.55 0.00 0.04 0.00 0.01
-2.2: 1.24 0.63 0.00 0.06 0.00 0.02
-2.0: 1.21 0.63 0.00 0.05 0.00 0.01
-1.8: 1.20 0.64 0.00 0.04 0.00 0.01
-1.6: 1.27 0.69 0.00 0.03 0.00 0.01
-1.4: 1.31 0.74 0.00 0.02 0.00 0.01
-1.2: 1.49 0.87 0.00 0.02 0.01 0.01
-1.0: 1.64 0.97 0.00 0.02 0.01 0.01
-0.8: 1.67 1.02 0.00 0.01 0.01 0.00
-0.6: 1.57 0.97 0.00 0.01 0.02 0.00
-0.4: 1.18 0.73 0.00 0.01 0.02 0.00
-0.2: 0.81 0.50 0.00 0.01 0.03 0.00
0.0: 0.28 0.16 0.00 0.00 0.02 0.00
0.2: 0.01 0.01 0.00 0.00 0.00 0.00
3.8: 0.01 0.00 0.00 0.00 0.00 0.00
4.0: 0.16 0.02 0.00 0.00 0.00 0.05
4.2: 0.30 0.03 0.01 0.03 0.00 0.08
4.4: 0.65 0.06 0.02 0.18 0.00 0.12
4.6: 0.72 0.08 0.02 0.16 0.00 0.15
4.8: 0.74 0.09 0.02 0.20 0.00 0.13
5.0: 0.69 0.09 0.02 0.18 0.00 0.12
5.2: 0.54 0.06 0.02 0.21 0.00 0.07
5.4: 0.66 0.07 0.02 0.34 0.00 0.02
5.6: 0.47 0.06 0.02 0.20 0.00 0.01
5.8: 0.17 0.04 0.01 0.01 0.00 0.00
6.0: 0.22 0.05 0.01 0.00 0.00 0.00
6.2: 0.05 0.01 0.00 0.00 0.00 0.00
6.4: 0.33 0.03 0.02 0.03 0.00 0.00
6.6: 0.69 0.06 0.04 0.12 0.00 0.01
6.8: 0.77 0.07 0.05 0.20 0.00 0.01
7.0: 0.82 0.08 0.05 0.22 0.00 0.01
7.2: 0.77 0.08 0.05 0.16 0.00 0.01
7.4: 0.63 0.07 0.04 0.09 0.00 0.01
7.6: 0.38 0.04 0.02 0.03 0.00 0.00
7.8: 0.39 0.04 0.03 0.02 0.00 0.00

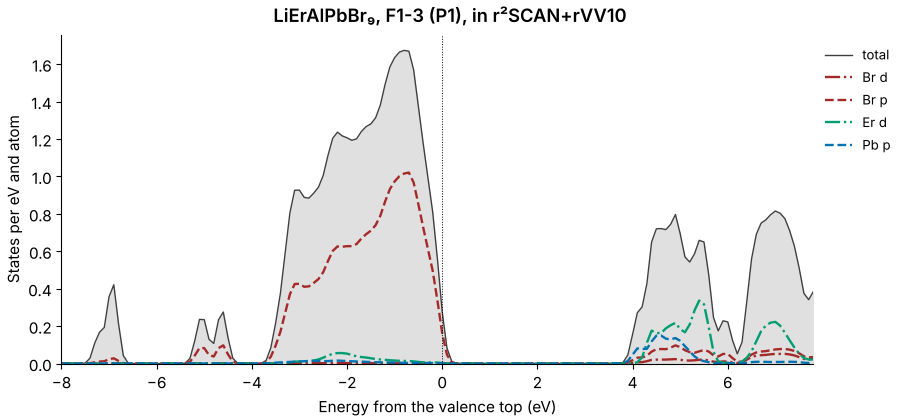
Density of states of F1-3, smeared by 0.1 eV. The gap on the k-mesh is 4.01 eV. The valence top has most weight on Br p, and the conduction bottom on Pb p. No bands along a path were calculated for this cell of 52 atoms.

F1-SQS, a special quasirandom structure of polymorph F1, has 52 atoms in the cell that was calculated.
Relaxed:
P1; a 10.213, b 10.224, c 16.181, α 100.9, β 93.5, γ 93.7
Li 0.837 0.665 0.278
Li 0.576 0.521 0.364
Li 0.046 0.994 0.361
Li 0.671 0.341 0.189
Er 0.242 0.385 0.491
Er 0.932 0.235 0.599
Er 0.749 0.873 0.481
Er 0.439 0.739 0.601
Al 0.997 0.446 0.097
Al 0.992 0.772 0.867
Al 0.533 0.960 0.094
Al 0.493 0.275 0.866
Pb 0.169 0.800 0.147
Pb 0.818 0.424 0.828
Pb 0.359 0.192 0.269
Pb 0.321 0.928 0.827
Br 0.602 0.569 0.218
Br 0.584 0.444 0.971
Br 0.768 0.735 0.869
Br 0.911 0.168 0.752
Br 0.927 0.390 0.220
Br 0.007 0.974 0.535
Br 0.815 0.618 0.432
Br 0.983 0.293 0.440
Br 0.182 0.645 0.544
Br 0.113 0.753 0.306
Br 0.194 0.322 0.645
Br 0.095 0.579 0.878
Br 0.222 0.484 0.104
Br 0.855 0.482 0.660
Br 0.286 0.457 0.339
Br 0.048 0.832 0.742
Br 0.901 0.646 0.087
Br 0.923 0.281 0.985
Br 0.080 0.059 0.212
Br 0.082 0.942 0.974
Br 0.269 0.237 0.870
Br 0.416 0.673 0.755
Br 0.459 0.904 0.220
Br 0.503 0.474 0.541
Br 0.306 0.124 0.433
Br 0.483 0.791 0.439
Br 0.682 0.135 0.536
Br 0.629 0.270 0.326
Br 0.700 0.822 0.641
Br 0.594 0.077 0.871
Br 0.754 0.988 0.097
Br 0.356 0.984 0.660
Br 0.794 0.922 0.326
Br 0.547 0.331 0.739
Br 0.450 0.167 0.084
Br 0.430 0.794 0.990
Li has 3 or 5 Br at 2.45–3.03 Å (uncounted ones from 3.00); Er has 6 Br at 2.71–2.84 Å; Al has 4 Br at 2.25–2.37 Å; Pb has 5 to 7 Br at 2.80–3.41 Å (uncounted ones from 3.48).
By those neighbours, the Li polyhedra share edges with one another and form isolated groups; the Er polyhedra share edges with one another and form chains; no two Al share an anion; the Pb polyhedra share edges with one another and form isolated groups. All the bonds between cations and anions together form sheets.
Volume 31.75 Å³/atom. Energy +9.1 meV/atom above DFT's lowest, where the learned potential had +9.2 above its own lowest of these.
On the final k-mesh, 3×3×2, the largest force is 0.025 eV/Å.
The gap is 3.96 eV, and the smallest direct one 3.97 eV.
The valence top lies at k = (0.333, 0.000, 0.500) in the calculated cell's axes, and is 81% Br p and 17% Pb s. Its inverse masses along x, y and z are 0.09, 0.21 and 0.01 per electron mass.
The conduction bottom lies at k = (-0.333, 0.333, 0.500) in the calculated cell's axes, and is 54% Pb p, 21% Br p, 12% Er d, 5% Br s and 5% Br d. Its inverse masses along x, y and z are 0.63, 0.48 and 0.10 per electron mass.
The relaxation and the bands in r²SCAN+rVV10 took 3559 s on 60 CPU cores (Intel(R) Xeon(R) Processor).

F2-1, one ordering of polymorph F2, has 26 atoms in the cell that was calculated.
Its relaxation, from the learned potential's structure, with the volume in Å³/atom, the pressure in GPa, the largest force in eV/Å and the energy in meV/atom above the last step's:
31.840 +0.02 0.015 0.00
32.481 -0.21 0.016 +0.47
31.795 +0.02 0.025 0.00
Relaxed:
P1; a 6.999, b 7.924, c 15.682, α 96.0, β 92.4, γ 106.6
Li 0.118 0.795 0.286
Li 0.663 0.917 0.371
Er 0.249 0.109 0.481
Er 0.820 0.290 0.597
Al 0.994 0.432 0.100
Al 0.476 0.778 0.871
Pb 0.563 0.627 0.153
Pb 0.912 0.602 0.830
Br 0.841 0.945 0.228
Br 0.725 0.858 0.981
Br 0.271 0.959 0.877
Br 0.662 0.259 0.753
Br 0.838 0.433 0.229
Br 0.539 0.956 0.538
Br 0.971 0.790 0.435
Br 0.977 0.287 0.437
Br 0.536 0.434 0.534
Br 0.391 0.616 0.312
Br 0.098 0.121 0.644
Br 0.287 0.485 0.879
Br 0.200 0.255 0.094
Br 0.067 0.617 0.662
Br 0.395 0.098 0.323
Br 0.634 0.777 0.745
Br 0.176 0.730 0.096
Br 0.743 0.358 0.992
Li has 5 or 6 Br at 2.59–3.03 Å; Er has 6 Br at 2.72–2.84 Å; Al has 4 Br at 2.28–2.35 Å; Pb has 5 or 6 Br at 2.81–3.39 Å (uncounted ones from 3.47).
By those neighbours, the Li polyhedra share edges with one another and form chains; the Er polyhedra share edges with one another and form chains; no two Al share an anion; no two Pb share an anion. All the bonds between cations and anions together form sheets.

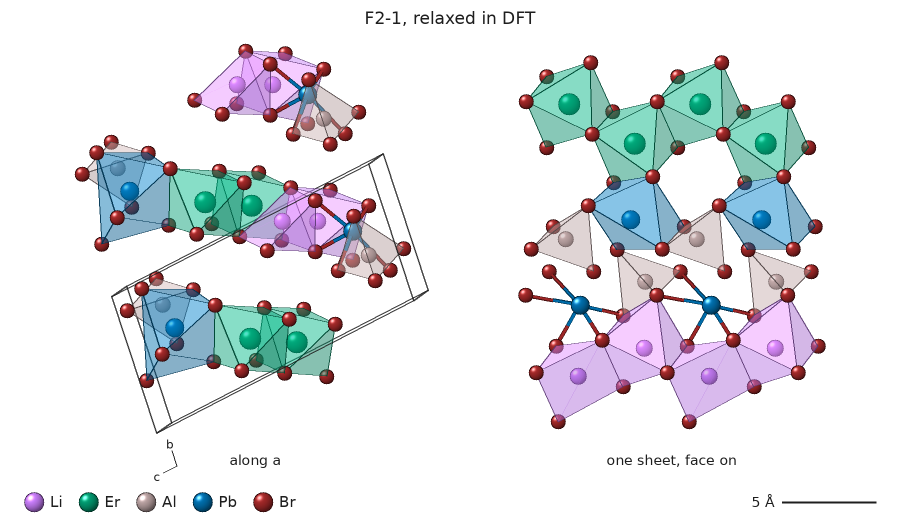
F2-1, relaxed in DFT, seen along a (left) and as one sheet, face on (right), with its conventional cell outlined. Polyhedra are drawn round Li, Er, Al and Pb where four to nine neighbours enclose it.

Volume 31.79 Å³/atom. Energy +3.3 meV/atom above DFT's lowest, where the learned potential had +2.8 above its own lowest of these.
On the final k-mesh, 4×3×2, the largest force is 0.025 eV/Å.
The gap is 4.07 eV, and the smallest direct one 4.09 eV.
The valence top lies at Z, and is 98% Br p. Its inverse masses along x, y and z are 0.38, 0.21 and 0.17 per electron mass.
The conduction bottom lies at V_2, and is 59% Pb p, 23% Br p, 6% Br d, 6% Br s and 5% Er d. Its inverse masses along x, y and z are 1.16, 0.40 and 0.03 per electron mass.
The relaxation and the bands in r²SCAN+rVV10 took 29.57 CPU core-hours.
The bands nearest the valence top, in eV from it:
Γ: -0.46 -0.41 -0.37 -0.28 -0.26 -0.22 -0.11 0.00 4.39 4.48 4.68 4.70 4.79 4.82 4.89 4.94
X: -0.49 -0.45 -0.36 -0.35 -0.23 -0.18 -0.14 -0.01 4.08 4.29 4.41 4.53 4.56 4.83 4.88 5.00
Y: -0.47 -0.41 -0.36 -0.28 -0.25 -0.22 -0.09 -0.01 4.40 4.46 4.67 4.70 4.77 4.82 4.89 4.94
Z: -0.54 -0.46 -0.40 -0.30 -0.27 -0.23 -0.10 0.01 4.38 4.52 4.69 4.84 4.89 4.94 5.00 5.07
R_2: -0.59 -0.54 -0.48 -0.44 -0.40 -0.31 -0.24 -0.04 4.17 4.46 4.57 4.67 4.72 4.82 4.94 5.17
T_2: -0.52 -0.44 -0.39 -0.29 -0.26 -0.22 -0.10 -0.01 4.38 4.53 4.71 4.83 4.86 4.92 4.99 5.14
U_2: -0.59 -0.54 -0.47 -0.42 -0.39 -0.35 -0.24 -0.08 4.17 4.46 4.56 4.67 4.71 4.81 4.95 5.18
V_2: -0.49 -0.44 -0.35 -0.30 -0.23 -0.19 -0.14 -0.01 4.08 4.26 4.40 4.52 4.59 4.83 4.87 5.02
0.5 of the way from Γ to X: -0.50 -0.47 -0.42 -0.31 -0.26 -0.19 -0.07 -0.01 4.25 4.43 4.53 4.62 4.69 4.72 4.86 4.97
0.5 of the way from Y to Γ: -0.47 -0.41 -0.36 -0.28 -0.26 -0.22 -0.10 0.00 4.39 4.47 4.67 4.71 4.78 4.82 4.88 4.94
0.5 of the way from Γ to Z: -0.48 -0.42 -0.40 -0.33 -0.29 -0.22 -0.11 -0.02 4.38 4.50 4.71 4.79 4.83 4.88 4.95 4.99
0.5 of the way from R_2 to Γ: -0.56 -0.51 -0.42 -0.39 -0.32 -0.21 -0.16 -0.04 4.31 4.43 4.59 4.67 4.73 4.79 4.93 5.05
0.5 of the way from Γ to T_2: -0.47 -0.42 -0.38 -0.32 -0.29 -0.22 -0.11 -0.03 4.36 4.50 4.74 4.78 4.84 4.85 4.94 5.02
0.5 of the way from U_2 to Γ: -0.55 -0.52 -0.41 -0.38 -0.33 -0.22 -0.15 -0.04 4.31 4.44 4.59 4.68 4.73 4.80 4.92 5.05
0.5 of the way from Γ to V_2: -0.52 -0.44 -0.41 -0.29 -0.25 -0.20 -0.07 -0.01 4.24 4.44 4.52 4.61 4.67 4.73 4.89 4.97
The density of states per eV and atom, smeared by 0.1 eV, against the energy in eV from the valence top. An orbital's share counts only what lies in the atoms' spheres. Energies with no states are left out. Columns: total, Al s, Br p, Br d, Er d, Pb s, Pb p.
-7.2: 0.06 0.00 0.00 0.00 0.00 0.04 0.00
-7.0: 0.32 0.00 0.02 0.00 0.00 0.19 0.00
-6.8: 0.32 0.00 0.02 0.00 0.00 0.19 0.00
-6.6: 0.06 0.00 0.00 0.00 0.00 0.04 0.00
-5.2: 0.02 0.00 0.01 0.00 0.00 0.00 0.00
-5.0: 0.43 0.06 0.15 0.00 0.00 0.00 0.00
-4.8: 0.31 0.05 0.11 0.00 0.00 0.00 0.00
-4.6: 0.01 0.00 0.00 0.00 0.00 0.00 0.00
-3.6: 0.03 0.00 0.01 0.00 0.00 0.00 0.00
-3.4: 0.25 0.00 0.11 0.00 0.00 0.00 0.01
-3.2: 0.77 0.00 0.35 0.00 0.00 0.00 0.01
-3.0: 1.10 0.00 0.52 0.00 0.01 0.00 0.01
-2.8: 0.81 0.00 0.38 0.00 0.01 0.00 0.00
-2.6: 0.49 0.00 0.23 0.00 0.01 0.00 0.01
-2.4: 1.04 0.00 0.50 0.00 0.03 0.00 0.02
-2.2: 1.32 0.00 0.65 0.00 0.05 0.00 0.02
-2.0: 1.39 0.00 0.71 0.00 0.06 0.00 0.02
-1.8: 1.28 0.00 0.68 0.00 0.05 0.00 0.01
-1.6: 1.19 0.00 0.64 0.00 0.04 0.00 0.01
-1.4: 1.27 0.00 0.71 0.00 0.03 0.00 0.01
-1.2: 1.46 0.00 0.84 0.00 0.02 0.00 0.01
-1.0: 1.68 0.00 1.00 0.00 0.02 0.01 0.01
-0.8: 1.75 0.00 1.06 0.00 0.01 0.01 0.01
-0.6: 1.42 0.00 0.87 0.00 0.01 0.02 0.00
-0.4: 1.30 0.00 0.80 0.00 0.01 0.03 0.01
-0.2: 0.98 0.00 0.61 0.00 0.00 0.03 0.01
0.0: 0.45 0.00 0.27 0.00 0.00 0.02 0.00
0.2: 0.03 0.00 0.02 0.00 0.00 0.00 0.00
4.0: 0.04 0.00 0.00 0.00 0.00 0.00 0.01
4.2: 0.19 0.00 0.02 0.00 0.01 0.00 0.05
4.4: 0.52 0.00 0.06 0.01 0.06 0.00 0.13
4.6: 0.76 0.00 0.07 0.02 0.23 0.00 0.13
4.8: 0.89 0.00 0.10 0.03 0.24 0.00 0.16
5.0: 0.63 0.00 0.08 0.02 0.14 0.00 0.12
5.2: 0.55 0.01 0.07 0.02 0.14 0.00 0.09
5.4: 0.57 0.02 0.06 0.02 0.26 0.00 0.03
5.6: 0.69 0.04 0.08 0.02 0.34 0.00 0.01
5.8: 0.49 0.07 0.09 0.02 0.12 0.00 0.01
6.0: 0.06 0.01 0.01 0.00 0.00 0.00 0.00
6.2: 0.01 0.00 0.00 0.00 0.00 0.00 0.00
6.4: 0.17 0.00 0.01 0.01 0.01 0.00 0.00
6.6: 0.59 0.00 0.05 0.04 0.07 0.00 0.01
6.8: 0.81 0.00 0.07 0.05 0.15 0.00 0.01
7.0: 0.79 0.00 0.08 0.05 0.19 0.00 0.01
7.2: 0.86 0.00 0.09 0.05 0.21 0.00 0.01
7.4: 0.64 0.00 0.07 0.04 0.14 0.00 0.01
7.6: 0.38 0.00 0.04 0.02 0.05 0.00 0.01
7.8: 0.42 0.00 0.04 0.03 0.03 0.00 0.00
8.0: 0.58 0.00 0.05 0.04 0.03 0.00 0.00
8.2: 0.65 0.00 0.06 0.05 0.03 0.00 0.00
8.4: 0.70 0.00 0.06 0.05 0.02 0.00 0.01
8.6: 0.73 0.00 0.06 0.06 0.02 0.00 0.01
8.8: 0.75 0.00 0.06 0.07 0.02 0.00 0.01
9.0: 0.81 0.00 0.06 0.08 0.02 0.00 0.01

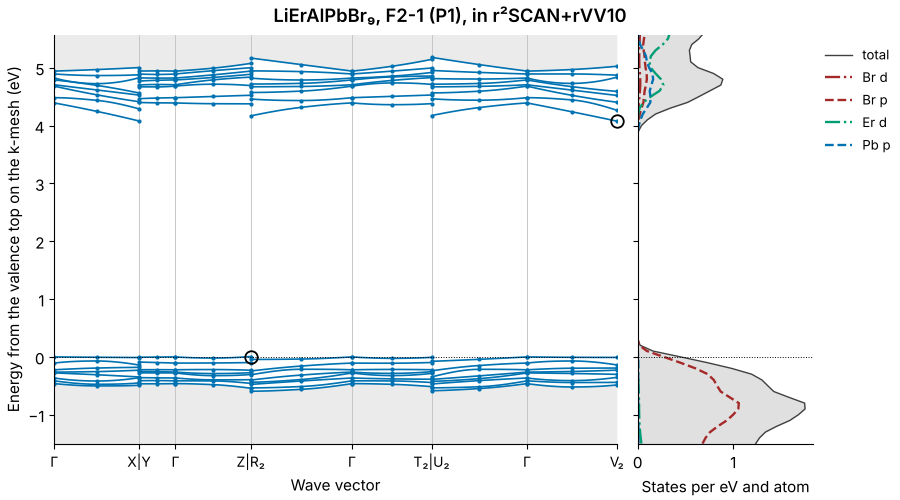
Bands and density of states of F2-1, in its cell of 26 atoms. The gap is 4.07 eV and indirect. The valence top lies at Z with most weight on Br p, and the conduction bottom at V₂ with most on Pb p. Dots are calculated levels and lines join them in order of energy; only 16 bands round the valence top were kept, and any others lie in the grey areas. Rings mark the band edges.

F2-2, an ordering of polymorph F2, has 52 atoms in the cell that was calculated.
Relaxed:
P1; a 8.876, b 12.003, c 17.020, α 69.5, β 79.3, γ 83.1
Li 0.312 0.196 0.275
Li 0.601 0.947 0.366
Li 0.802 0.704 0.282
Li 0.965 0.426 0.182
Er 0.933 0.699 0.484
Er 0.258 0.439 0.602
Er 0.445 0.188 0.484
Er 0.756 0.937 0.602
Al 0.684 0.657 0.105
Al 0.196 0.715 0.867
Al 0.159 0.174 0.097
Al 0.692 0.212 0.872
Pb 0.507 0.950 0.151
Pb 0.346 0.431 0.833
Pb 0.844 0.925 0.835
Pb 0.130 0.457 0.356
Br 0.768 0.943 0.225
Br 0.314 0.574 0.970
Br 0.181 0.903 0.875
Br 0.085 0.427 0.752
Br 0.522 0.673 0.228
Br 0.479 0.942 0.538
Br 0.660 0.700 0.434
Br 0.433 0.435 0.445
Br 0.223 0.684 0.531
Br 0.343 0.959 0.308
Br 0.787 0.692 0.645
Br 0.947 0.660 0.878
Br 0.171 0.985 0.091
Br 0.012 0.945 0.666
Br 0.074 0.722 0.321
Br 0.330 0.700 0.740
Br 0.412 0.221 0.094
Br 0.061 0.315 0.985
Br 0.252 0.436 0.196
Br 0.797 0.070 0.983
Br 0.682 0.401 0.879
Br 0.583 0.921 0.755
Br 0.011 0.188 0.221
Br 0.972 0.449 0.543
Br 0.168 0.186 0.432
Br 0.913 0.943 0.442
Br 0.721 0.183 0.539
Br 0.834 0.459 0.319
Br 0.280 0.194 0.640
Br 0.445 0.160 0.877
Br 0.712 0.466 0.104
Br 0.515 0.443 0.664
Br 0.580 0.196 0.325
Br 0.839 0.196 0.749
Br 0.922 0.716 0.106
Br 0.570 0.794 0.995
Li has 4 to 6 Br at 2.55–3.00 Å; Er has 6 Br at 2.70–2.87 Å; Al has 4 Br at 2.29–2.36 Å; Pb has 5 to 7 Br at 2.81–3.46 Å (uncounted ones from 3.49).
By those neighbours, the Li polyhedra share corners and edges with one another and form chains; the Er polyhedra share edges with one another and form chains; no two Al share an anion; no two Pb share an anion. All the bonds between cations and anions together form sheets.
Volume 32.03 Å³/atom. Energy +6.7 meV/atom above DFT's lowest, where the learned potential had +6.6 above its own lowest of these.
On the final k-mesh, 3×2×2, the largest force is 0.030 eV/Å.
The gap is 3.89 eV, and direct to within 0.005 eV.
The valence top lies at k = (0.333, 0.500, 0.000) in the calculated cell's axes, and is 74% Br p and 21% Pb s. Its inverse masses along x, y and z are 0.12, 0.23 and 0.16 per electron mass.
The conduction bottom lies at k = (0.333, 0.500, 0.500) in the calculated cell's axes, and is 55% Pb p, 21% Br p, 10% Er d, 6% Br s and 5% Br d. Its inverse masses along x, y and z are 0.46, 1.20 and 0.00 per electron mass.
The relaxation and the bands in r²SCAN+rVV10 took 1562 s on 60 CPU cores (Intel(R) Xeon(R) Processor), not counting earlier runs of it.

F3-1, one ordering of polymorph F3, has 26 atoms in the cell that was calculated.
Its relaxation, from the learned potential's structure, with the volume in Å³/atom, the pressure in GPa, the largest force in eV/Å and the energy in meV/atom above the last step's:
31.769 +0.02 0.013 +0.01
32.409 -0.23 0.012 +0.51
31.746 +0.02 0.009 0.00
Relaxed:
P1; a 7.855, b 10.013, c 11.023, α 94.6, β 106.9, γ 91.9
Li 0.440 0.479 0.388
Li 0.624 0.381 0.046
Er 0.162 0.369 0.071
Er 0.830 0.667 0.927
Al 0.207 0.787 0.512
Al 0.806 0.249 0.503
Pb 0.004 0.025 0.787
Pb 0.989 0.994 0.215
Br 0.452 0.540 0.173
Br 0.666 0.844 0.054
Br 0.245 0.561 0.521
Br 0.307 0.883 0.721
Br 0.909 0.830 0.425
Br 0.862 0.183 0.994
Br 0.247 0.257 0.300
Br 0.938 0.541 0.159
Br 0.765 0.475 0.508
Br 0.702 0.163 0.289
Br 0.650 0.149 0.623
Br 0.134 0.854 0.016
Br 0.755 0.788 0.707
Br 0.058 0.493 0.850
Br 0.102 0.205 0.587
Br 0.556 0.488 0.841
Br 0.357 0.874 0.382
Br 0.349 0.193 0.967
Li has 4 or 5 Br at 2.51–2.90 Å; Er has 6 Br at 2.66–2.86 Å; Al has 4 Br at 2.30–2.33 Å; Pb has 7 Br at 2.92–3.26 Å.
By those neighbours, the Li polyhedra share corners with one another and form isolated groups; the Er polyhedra share edges with one another and form isolated groups; no two Al share an anion; the Pb polyhedra share edges with one another and form isolated groups. All the bonds between cations and anions together form a three-dimensional network.

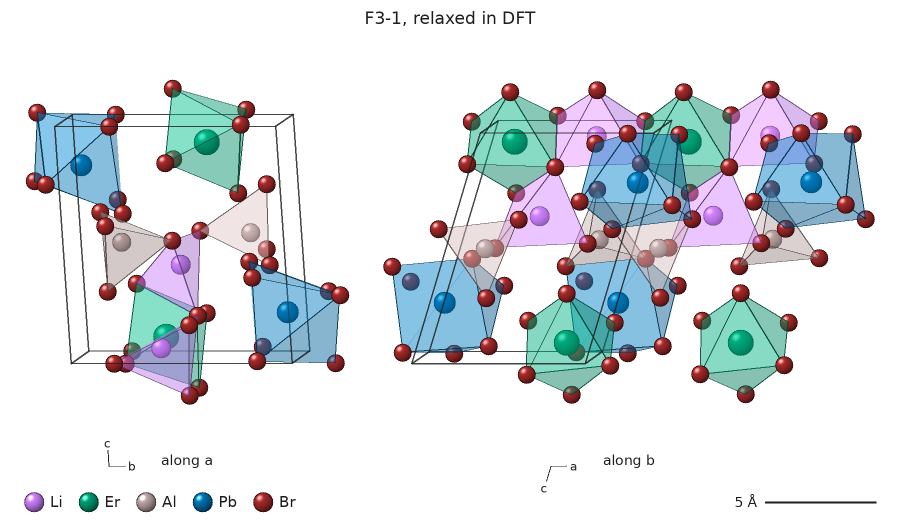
F3-1, relaxed in DFT, seen along a (left) and along b (right), with its conventional cell outlined. Polyhedra are drawn round Li, Er, Al and Pb.

Volume 31.75 Å³/atom. Energy +2.1 meV/atom above DFT's lowest, where the learned potential had +4.0 above its own lowest of these.
On the final k-mesh, 3×3×2, the largest force is 0.008 eV/Å.
The gap is 3.95 eV, and direct.
The valence top lies at X, and is 97% Br p. Its inverse masses along x, y and z are 0.91, 0.09 and 0.16 per electron mass.
The conduction bottom lies at X, and is 62% Pb p, 16% Br p, 10% Br s, 6% Er d and 4% Br d. Its inverse masses along x, y and z are 1.04, 0.29 and 1.35 per electron mass.
The relaxation and the bands in r²SCAN+rVV10 took 36.13 CPU core-hours.
The bands nearest the valence top, in eV from it:
Γ: -0.48 -0.44 -0.39 -0.32 -0.28 -0.26 -0.20 -0.01 4.02 4.29 4.47 4.65 4.69 4.79 4.83 5.02
X: -0.53 -0.43 -0.40 -0.37 -0.29 -0.24 -0.19 0.00 3.95 4.31 4.48 4.64 4.70 4.74 4.86 4.93
Y: -0.56 -0.53 -0.41 -0.39 -0.35 -0.32 -0.24 -0.11 4.23 4.38 4.49 4.67 4.75 4.86 5.11 5.15
Z: -0.58 -0.48 -0.47 -0.45 -0.28 -0.26 -0.18 -0.02 4.16 4.25 4.51 4.63 4.71 4.80 4.85 4.92
R_2: -0.54 -0.48 -0.43 -0.38 -0.29 -0.23 -0.19 -0.16 4.29 4.46 4.62 4.65 4.74 4.77 4.88 5.07
T_2: -0.54 -0.50 -0.48 -0.42 -0.33 -0.24 -0.22 -0.18 4.23 4.44 4.53 4.66 4.74 4.76 5.03 5.14
U_2: -0.53 -0.51 -0.42 -0.38 -0.34 -0.27 -0.17 -0.01 4.19 4.26 4.50 4.62 4.75 4.79 4.85 4.96
V_2: -0.54 -0.51 -0.48 -0.41 -0.34 -0.26 -0.22 -0.12 4.18 4.42 4.55 4.68 4.76 4.84 4.90 5.12
0.5 of the way from Γ to X: -0.52 -0.44 -0.40 -0.34 -0.29 -0.23 -0.20 0.00 3.98 4.30 4.47 4.67 4.70 4.75 4.82 4.97
0.5 of the way from Y to Γ: -0.52 -0.45 -0.41 -0.36 -0.33 -0.25 -0.16 -0.13 4.13 4.34 4.49 4.64 4.71 4.83 4.97 5.08
0.5 of the way from Γ to Z: -0.53 -0.45 -0.42 -0.38 -0.28 -0.25 -0.20 -0.01 4.09 4.26 4.50 4.64 4.70 4.79 4.82 4.98
0.5 of the way from R_2 to Γ: -0.51 -0.47 -0.42 -0.36 -0.33 -0.23 -0.20 -0.10 4.17 4.34 4.52 4.60 4.70 4.79 4.90 5.01
0.5 of the way from Γ to T_2: -0.51 -0.46 -0.43 -0.41 -0.31 -0.23 -0.17 -0.12 4.16 4.32 4.51 4.63 4.71 4.80 4.97 5.03
0.5 of the way from U_2 to Γ: -0.54 -0.50 -0.44 -0.34 -0.29 -0.26 -0.17 -0.01 4.09 4.26 4.50 4.67 4.69 4.78 4.83 4.99
0.5 of the way from Γ to V_2: -0.53 -0.50 -0.45 -0.35 -0.32 -0.23 -0.17 -0.12 4.08 4.36 4.52 4.69 4.74 4.86 4.89 5.03
The density of states per eV and atom, smeared by 0.1 eV, against the energy in eV from the valence top. An orbital's share counts only what lies in the atoms' spheres. Energies with no states are left out. Columns: total, Al s, Br p, Br d, Er d, Pb s, Pb p.
-7.2: 0.09 0.00 0.01 0.00 0.00 0.05 0.00
-7.0: 0.42 0.00 0.03 0.00 0.00 0.24 0.00
-6.8: 0.25 0.00 0.02 0.00 0.00 0.14 0.00
-6.6: 0.01 0.00 0.00 0.00 0.00 0.00 0.00
-5.0: 0.01 0.00 0.00 0.00 0.00 0.00 0.00
-4.8: 0.41 0.06 0.14 0.00 0.00 0.00 0.00
-4.6: 0.33 0.05 0.12 0.00 0.00 0.00 0.00
-4.4: 0.01 0.00 0.00 0.00 0.00 0.00 0.00
-3.4: 0.05 0.00 0.02 0.00 0.00 0.00 0.00
-3.2: 0.47 0.00 0.21 0.00 0.00 0.00 0.01
-3.0: 1.13 0.00 0.52 0.00 0.01 0.00 0.02
-2.8: 1.19 0.00 0.55 0.00 0.01 0.00 0.02
-2.6: 0.99 0.00 0.47 0.00 0.02 0.00 0.02
-2.4: 0.88 0.00 0.43 0.00 0.03 0.00 0.01
-2.2: 1.03 0.00 0.51 0.00 0.04 0.00 0.01
-2.0: 1.12 0.00 0.57 0.00 0.05 0.00 0.01
-1.8: 1.27 0.00 0.67 0.00 0.05 0.00 0.01
-1.6: 1.35 0.00 0.73 0.00 0.05 0.00 0.01
-1.4: 1.36 0.00 0.76 0.00 0.03 0.01 0.01
-1.2: 1.42 0.00 0.81 0.00 0.02 0.01 0.01
-1.0: 1.64 0.00 0.97 0.00 0.02 0.01 0.00
-0.8: 1.86 0.00 1.13 0.00 0.02 0.01 0.00
-0.6: 1.63 0.00 1.01 0.00 0.01 0.01 0.00
-0.4: 1.34 0.00 0.83 0.00 0.01 0.03 0.00
-0.2: 1.02 0.00 0.63 0.00 0.01 0.04 0.00
0.0: 0.24 0.00 0.15 0.00 0.00 0.01 0.00
0.2: 0.01 0.00 0.01 0.00 0.00 0.00 0.00
3.8: 0.01 0.00 0.00 0.00 0.00 0.00 0.00
4.0: 0.10 0.00 0.01 0.00 0.01 0.00 0.03
4.2: 0.35 0.00 0.04 0.01 0.02 0.00 0.10
4.4: 0.45 0.00 0.05 0.01 0.04 0.00 0.13
4.6: 0.71 0.00 0.07 0.02 0.12 0.00 0.17
4.8: 0.87 0.00 0.09 0.03 0.23 0.00 0.17
5.0: 0.59 0.00 0.06 0.02 0.24 0.00 0.07
5.2: 0.47 0.00 0.05 0.01 0.20 0.00 0.04
5.4: 0.59 0.01 0.06 0.02 0.32 0.00 0.02
5.6: 0.56 0.01 0.06 0.02 0.30 0.00 0.02
5.8: 0.34 0.05 0.07 0.02 0.04 0.00 0.01
6.0: 0.31 0.06 0.07 0.02 0.01 0.00 0.01
6.2: 0.04 0.01 0.01 0.00 0.00 0.00 0.00
6.4: 0.08 0.00 0.01 0.00 0.01 0.00 0.00
6.6: 0.48 0.00 0.04 0.03 0.06 0.00 0.00
6.8: 0.70 0.00 0.06 0.04 0.13 0.00 0.01
7.0: 0.84 0.00 0.08 0.05 0.19 0.00 0.01
7.2: 0.91 0.00 0.09 0.06 0.21 0.00 0.01
7.4: 0.86 0.00 0.10 0.06 0.16 0.00 0.01
7.6: 0.53 0.00 0.06 0.03 0.07 0.00 0.01
7.8: 0.48 0.00 0.05 0.03 0.04 0.00 0.01
8.0: 0.45 0.00 0.04 0.03 0.02 0.00 0.00
8.2: 0.62 0.00 0.05 0.05 0.03 0.00 0.01
8.4: 0.61 0.00 0.05 0.05 0.02 0.00 0.01
8.6: 0.77 0.00 0.06 0.07 0.02 0.00 0.01
8.8: 0.69 0.00 0.06 0.06 0.02 0.00 0.01
9.0: 0.70 0.00 0.05 0.07 0.02 0.00 0.01

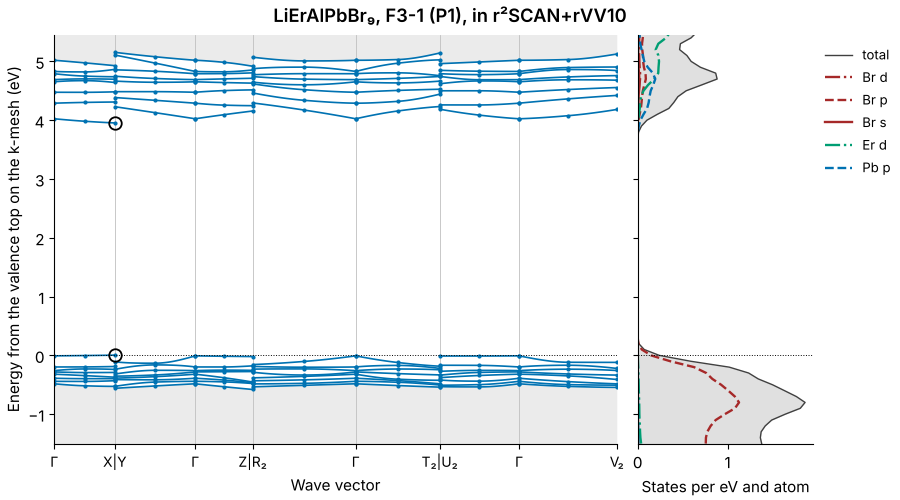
Bands and density of states of F3-1, in its cell of 26 atoms. The gap is 3.95 eV and direct. The valence top lies at X with most weight on Br p, and the conduction bottom at X with most on Pb p. Dots are calculated levels and lines join them in order of energy; only 16 bands round the valence top were kept, and any others lie in the grey areas. Rings mark the band edges.

F3-2, an ordering of polymorph F3, has 52 atoms in the cell that was calculated.
Relaxed:
P1; a 11.453, b 12.563, c 13.156, α 102.2, β 109.4, γ 102.2
Li 0.220 0.621 0.635
Li 0.604 0.260 0.781
Li 0.952 0.476 0.114
Li 0.610 0.762 0.283
Er 0.931 0.242 0.868
Er 0.074 0.313 0.622
Er 0.949 0.726 0.359
Er 0.074 0.781 0.114
Al 0.480 0.240 0.456
Al 0.501 0.277 0.023
Al 0.483 0.739 0.957
Al 0.497 0.747 0.515
Pb 0.779 0.881 0.892
Pb 0.222 0.122 0.106
Pb 0.895 0.962 0.584
Pb 0.787 0.393 0.390
Br 0.824 0.413 0.879
Br 0.944 0.732 0.886
Br 0.461 0.136 0.578
Br 0.270 0.234 0.349
Br 0.582 0.655 0.847
Br 0.008 0.039 0.849
Br 0.695 0.098 0.837
Br 0.843 0.653 0.122
Br 0.488 0.363 0.883
Br 0.718 0.295 0.124
Br 0.377 0.088 0.942
Br 0.978 0.499 0.628
Br 0.289 0.441 0.619
Br 0.167 0.856 0.352
Br 0.394 0.807 0.630
Br 0.140 0.114 0.617
Br 0.617 0.423 0.553
Br 0.045 0.798 0.590
Br 0.838 0.904 0.339
Br 0.934 0.230 0.392
Br 0.474 0.641 0.085
Br 0.274 0.728 0.847
Br 0.566 0.161 0.332
Br 0.020 0.530 0.351
Br 0.713 0.613 0.354
Br 0.831 0.191 0.628
Br 0.545 0.883 0.425
Br 0.706 0.753 0.635
Br 0.385 0.573 0.389
Br 0.983 0.979 0.129
Br 0.300 0.917 0.129
Br 0.153 0.366 0.857
Br 0.422 0.360 0.150
Br 0.156 0.600 0.112
Br 0.617 0.925 0.047
Br 0.042 0.288 0.096
Li has 4 or 5 Br at 2.49–2.85 Å; Er has 6 Br at 2.64–2.91 Å; Al has 4 Br at 2.25–2.37 Å; Pb has 6 or 7 Br at 2.88–3.36 Å.
By those neighbours, the Li polyhedra share corners with one another and form isolated groups; the Er polyhedra share edges with one another and form isolated groups; no two Al share an anion; the Pb polyhedra share corners and edges with one another and form isolated groups. All the bonds between cations and anions together form a three-dimensional network.
Volume 31.97 Å³/atom. Energy +8.4 meV/atom above DFT's lowest, where the learned potential had +9.3 above its own lowest of these.
On the final k-mesh, 3×2×2, the largest force is 0.041 eV/Å.
The gap is 3.79 eV, and the smallest direct one 3.81 eV.
The valence top lies at k = (0.333, 0.500, 0.500) in the calculated cell's axes, and is 97% Br p. Its inverse masses along x, y and z are 0.07, -0.03 and 0.18 per electron mass.
The conduction bottom lies at k = (0.000, 0.500, 0.500) in the calculated cell's axes, and is 64% Pb p, 19% Br p, 6% Br s, 5% Br d and 4% Er d. Its inverse masses along x, y and z are 0.43, 0.15 and 0.90 per electron mass.
The relaxation and the bands in r²SCAN+rVV10 took 119.15 CPU core-hours.

S10, an ordered state, assigned to no polymorph, has 26 atoms in the cell that was calculated.
Its relaxation, from the learned potential's structure, with the volume in Å³/atom, the pressure in GPa, the largest force in eV/Å and the energy in meV/atom above the last step's:
31.659 +0.03 0.015 +0.02
32.296 -0.23 0.018 +0.52
31.636 +0.03 0.014 0.00
Relaxed:
P1; a 7.899, b 9.869, c 11.094, α 85.8, β 72.5, γ 89.9
Li 0.535 0.422 0.405
Li 0.390 0.633 0.052
Er 0.849 0.648 0.086
Er 0.188 0.341 0.938
Al 0.809 0.237 0.526
Al 0.207 0.752 0.507
Pb 0.008 0.982 0.795
Pb 0.025 0.014 0.220
Br 0.565 0.474 0.175
Br 0.352 0.160 0.063
Br 0.759 0.466 0.522
Br 0.715 0.148 0.735
Br 0.102 0.179 0.435
Br 0.153 0.826 0.000
Br 0.768 0.772 0.305
Br 0.077 0.471 0.169
Br 0.235 0.520 0.516
Br 0.307 0.834 0.295
Br 0.363 0.850 0.625
Br 0.882 0.162 0.026
Br 0.260 0.214 0.718
Br 0.963 0.523 0.861
Br 0.913 0.809 0.594
Br 0.461 0.516 0.851
Br 0.645 0.153 0.403
Br 0.665 0.823 0.974
Li has 4 or 5 Br at 2.50–2.85 Å; Er has 6 Br at 2.66–2.87 Å; Al has 4 Br at 2.29–2.33 Å; Pb has 7 Br at 2.94–3.42 Å.
By those neighbours, the Li polyhedra share corners with one another and form isolated groups; the Er polyhedra share edges with one another and form isolated groups; no two Al share an anion; the Pb polyhedra share edges with one another and form isolated groups. All the bonds between cations and anions together form a three-dimensional network.

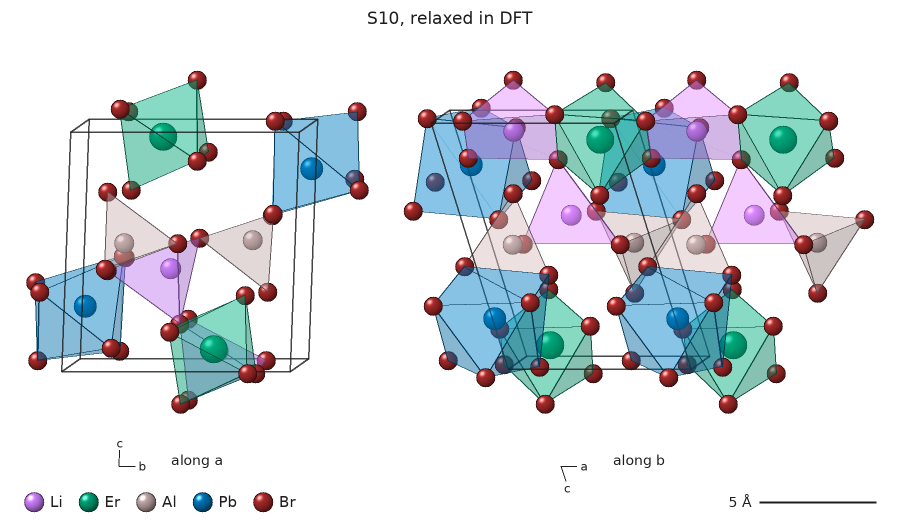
S10, relaxed in DFT, seen along a (left) and along b (right), with its conventional cell outlined. Polyhedra are drawn round Li, Er, Al and Pb.

Volume 31.64 Å³/atom. Energy +4.5 meV/atom above DFT's lowest, where the learned potential had +6.1 above its own lowest of these.
On the final k-mesh, 3×3×2, the largest force is 0.014 eV/Å.
The gap is 3.88 eV, and direct.
The valence top lies at X, and is 97% Br p. Its inverse masses along x, y and z are 0.67, 0.06 and 0.10 per electron mass.
The conduction bottom lies at X, and is 63% Pb p, 16% Br p, 10% Br s, 5% Br d and 4% Er d. Its inverse masses along x, y and z are 1.25, 0.25 and 1.46 per electron mass.
The relaxation and the bands in r²SCAN+rVV10 took 46.65 CPU core-hours.
The bands nearest the valence top, in eV from it:
Γ: -0.51 -0.45 -0.39 -0.32 -0.28 -0.21 -0.19 0.00 3.94 4.25 4.48 4.62 4.64 4.78 4.89 5.01
X: -0.54 -0.47 -0.42 -0.34 -0.28 -0.21 -0.17 0.00 3.88 4.26 4.46 4.63 4.66 4.76 4.87 4.91
Y: -0.56 -0.52 -0.49 -0.41 -0.34 -0.29 -0.18 -0.06 4.17 4.38 4.49 4.66 4.74 4.96 5.06 5.15
Z: -0.60 -0.52 -0.50 -0.37 -0.29 -0.22 -0.16 -0.01 4.11 4.18 4.53 4.58 4.74 4.78 4.87 4.91
R_2: -0.53 -0.51 -0.44 -0.39 -0.32 -0.25 -0.18 -0.04 4.22 4.45 4.58 4.68 4.72 4.80 4.89 5.07
T_2: -0.55 -0.53 -0.48 -0.42 -0.31 -0.25 -0.21 -0.10 4.17 4.42 4.50 4.65 4.71 4.86 5.02 5.12
U_2: -0.58 -0.50 -0.46 -0.38 -0.32 -0.23 -0.15 -0.01 4.11 4.23 4.47 4.60 4.75 4.79 4.87 4.95
V_2: -0.57 -0.52 -0.48 -0.40 -0.35 -0.26 -0.22 -0.04 4.15 4.42 4.57 4.66 4.79 4.83 4.91 5.14
0.5 of the way from Γ to X: -0.54 -0.47 -0.40 -0.33 -0.30 -0.19 -0.18 0.00 3.90 4.25 4.47 4.64 4.67 4.77 4.86 4.95
0.5 of the way from Y to Γ: -0.54 -0.47 -0.42 -0.37 -0.33 -0.23 -0.15 -0.09 4.06 4.32 4.49 4.62 4.68 4.91 4.95 5.07
0.5 of the way from Γ to Z: -0.53 -0.49 -0.44 -0.34 -0.29 -0.22 -0.18 -0.01 4.02 4.21 4.50 4.60 4.69 4.78 4.86 4.97
0.5 of the way from R_2 to Γ: -0.55 -0.46 -0.41 -0.38 -0.33 -0.21 -0.15 -0.09 4.10 4.31 4.52 4.60 4.69 4.79 4.89 4.99
0.5 of the way from Γ to T_2: -0.53 -0.47 -0.45 -0.42 -0.31 -0.21 -0.14 -0.10 4.09 4.29 4.50 4.63 4.68 4.86 4.93 5.02
0.5 of the way from U_2 to Γ: -0.55 -0.52 -0.42 -0.37 -0.29 -0.23 -0.15 -0.01 4.01 4.21 4.49 4.62 4.70 4.78 4.86 4.96
0.5 of the way from Γ to V_2: -0.53 -0.51 -0.45 -0.38 -0.33 -0.23 -0.17 -0.06 4.02 4.33 4.53 4.65 4.71 4.87 4.95 5.03
The density of states per eV and atom, smeared by 0.1 eV, against the energy in eV from the valence top. An orbital's share counts only what lies in the atoms' spheres. Energies with no states are left out. Columns: total, Al s, Br p, Br d, Er d, Pb s, Pb p.
-7.2: 0.16 0.00 0.01 0.00 0.00 0.09 0.00
-7.0: 0.38 0.00 0.02 0.00 0.00 0.22 0.00
-6.8: 0.22 0.00 0.01 0.00 0.00 0.13 0.00
-6.6: 0.01 0.00 0.00 0.00 0.00 0.00 0.00
-5.0: 0.12 0.02 0.04 0.00 0.00 0.00 0.00
-4.8: 0.54 0.08 0.19 0.00 0.00 0.00 0.00
-4.6: 0.10 0.02 0.04 0.00 0.00 0.00 0.00
-3.4: 0.15 0.00 0.07 0.00 0.00 0.00 0.00
-3.2: 0.76 0.00 0.35 0.00 0.00 0.00 0.01
-3.0: 1.06 0.00 0.49 0.00 0.01 0.00 0.01
-2.8: 1.11 0.00 0.52 0.00 0.01 0.00 0.01
-2.6: 0.91 0.00 0.43 0.00 0.02 0.00 0.01
-2.4: 0.88 0.00 0.43 0.00 0.03 0.00 0.01
-2.2: 1.05 0.00 0.52 0.00 0.04 0.00 0.01
-2.0: 1.15 0.00 0.59 0.00 0.05 0.00 0.01
-1.8: 1.29 0.00 0.69 0.00 0.05 0.00 0.01
-1.6: 1.36 0.00 0.74 0.00 0.04 0.01 0.01
-1.4: 1.38 0.00 0.77 0.00 0.03 0.01 0.01
-1.2: 1.45 0.00 0.84 0.00 0.03 0.01 0.01
-1.0: 1.62 0.00 0.96 0.00 0.02 0.01 0.00
-0.8: 1.84 0.00 1.12 0.00 0.02 0.01 0.00
-0.6: 1.49 0.00 0.92 0.00 0.01 0.01 0.00
-0.4: 1.19 0.00 0.74 0.00 0.01 0.02 0.00
-0.2: 0.93 0.00 0.57 0.00 0.01 0.03 0.00
0.0: 0.34 0.00 0.21 0.00 0.00 0.02 0.00
0.2: 0.02 0.00 0.01 0.00 0.00 0.00 0.00
3.8: 0.03 0.00 0.00 0.00 0.00 0.00 0.01
4.0: 0.15 0.00 0.01 0.00 0.01 0.00 0.05
4.2: 0.34 0.00 0.04 0.01 0.02 0.00 0.11
4.4: 0.41 0.00 0.05 0.01 0.03 0.00 0.12
4.6: 0.71 0.00 0.07 0.02 0.11 0.00 0.17
4.8: 0.80 0.00 0.08 0.03 0.23 0.00 0.14
5.0: 0.62 0.00 0.06 0.02 0.24 0.00 0.07
5.2: 0.48 0.01 0.06 0.02 0.19 0.00 0.05
5.4: 0.65 0.01 0.07 0.02 0.32 0.00 0.03
5.6: 0.61 0.03 0.07 0.02 0.30 0.00 0.02
5.8: 0.40 0.06 0.08 0.02 0.05 0.00 0.01
6.0: 0.19 0.03 0.04 0.01 0.01 0.00 0.00
6.2: 0.05 0.00 0.00 0.00 0.00 0.00 0.00
6.4: 0.23 0.00 0.02 0.01 0.02 0.00 0.00
6.6: 0.51 0.00 0.04 0.03 0.07 0.00 0.01
6.8: 0.71 0.00 0.06 0.04 0.12 0.00 0.01
7.0: 0.78 0.00 0.07 0.05 0.18 0.00 0.01
7.2: 0.89 0.00 0.09 0.06 0.22 0.00 0.01
7.4: 0.80 0.00 0.09 0.05 0.16 0.00 0.01
7.6: 0.39 0.00 0.04 0.02 0.05 0.00 0.00
7.8: 0.41 0.00 0.04 0.03 0.03 0.00 0.00
8.0: 0.63 0.00 0.06 0.05 0.03 0.00 0.01
8.2: 0.65 0.00 0.06 0.05 0.03 0.00 0.01
8.4: 0.66 0.00 0.06 0.05 0.02 0.00 0.01
8.6: 0.77 0.00 0.06 0.07 0.02 0.00 0.01
8.8: 0.76 0.00 0.06 0.07 0.02 0.00 0.01
9.0: 0.79 0.00 0.06 0.08 0.02 0.00 0.01

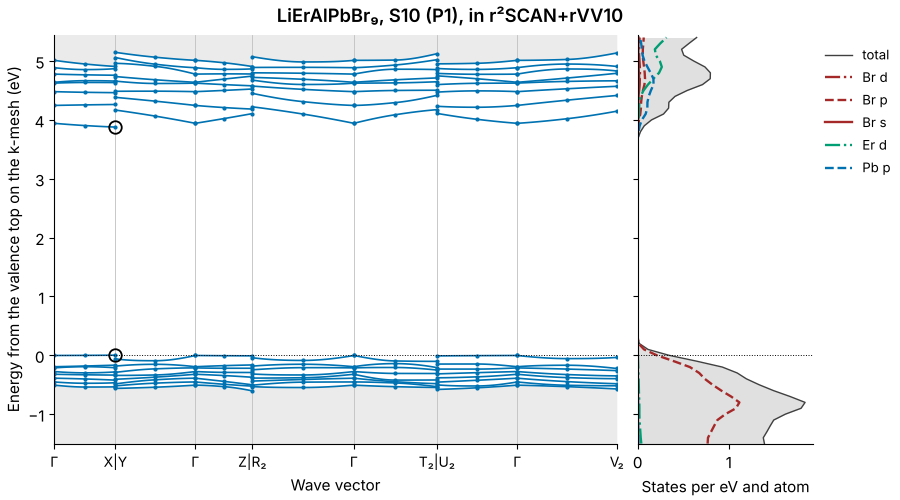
Bands and density of states of S10, in its cell of 26 atoms. The gap is 3.88 eV and direct. The valence top lies at X with most weight on Br p, and the conduction bottom at X with most on Pb p. Dots are calculated levels and lines join them in order of energy; only 16 bands round the valence top were kept, and any others lie in the grey areas. Rings mark the band edges.

S101, an ordered state, has 26 atoms in the cell that was calculated.
Relaxed:
P1; a 8.405, b 9.988, c 10.535, α 91.5, β 108.0, γ 93.0
Li 0.987 0.903 0.714
Li 0.525 0.587 0.454
Er 0.134 0.354 0.077
Er 0.813 0.660 0.920
Al 0.212 0.755 0.521
Al 0.746 0.204 0.518
Pb 0.633 0.347 0.123
Pb 0.973 0.979 0.203
Br 0.405 0.540 0.185
Br 0.658 0.823 0.050
Br 0.268 0.532 0.530
Br 0.294 0.855 0.732
Br 0.927 0.787 0.432
Br 0.847 0.178 0.989
Br 0.196 0.231 0.312
Br 0.954 0.544 0.171
Br 0.774 0.429 0.465
Br 0.668 0.087 0.309
Br 0.556 0.165 0.626
Br 0.083 0.852 0.988
Br 0.705 0.758 0.672
Br 0.023 0.488 0.842
Br 0.011 0.144 0.635
Br 0.553 0.472 0.868
Br 0.336 0.852 0.375
Br 0.323 0.188 0.984
Li has 4 or 5 Br at 2.57–3.04 Å; Er has 6 Br at 2.71–2.85 Å; Al has 4 Br at 2.25–2.36 Å; Pb has 6 or 7 Br at 2.90–3.36 Å.
By those neighbours, the Li polyhedra share corners with one another and form isolated groups; the Er polyhedra share edges with one another and form isolated groups; no two Al share an anion; the Pb polyhedra share edges with one another and form isolated groups. All the bonds between cations and anions together form a three-dimensional network.
Volume 32.28 Å³/atom. Energy +14.3 meV/atom above DFT's lowest, where the learned potential had +13.7 above its own lowest of these.
On the final k-mesh, 3×3×3, the largest force is 0.016 eV/Å.
The gap is 4.18 eV, and direct.
The valence top lies at Y, and is 93% Br p and 5% Pb s. Its inverse masses along x, y and z are 0.16, 0.14 and 0.46 per electron mass.
The conduction bottom lies at Y, and is 52% Pb p, 19% Br p, 17% Er d, 5% Br s and 5% Br d. Its inverse masses along x, y and z are 0.39, 0.34 and 0.43 per electron mass.
The relaxation and the bands in r²SCAN+rVV10 took 54.24 CPU core-hours.

S12, an ordered state, has 26 atoms in the cell that was calculated.
Its relaxation, from the learned potential's structure, with the volume in Å³/atom, the pressure in GPa, the largest force in eV/Å and the energy in meV/atom above the last step's:
31.120 +0.41 0.150 +0.85
31.747 +0.12 0.150 +0.80
31.420 +0.04 0.016 0.00
Relaxed:
P-1; a 7.867, b 9.911, c 11.037, α 94.3, β 107.7, γ 90.4
Li 2i 0.371 0.646 0.954
Er 2i 0.168 0.344 0.077
Al 2i 0.196 0.750 0.506
Pb 2i 0.996 0.016 0.772
Br 2i 0.452 0.519 0.161
Br 2i 0.653 0.828 0.042
Br 2i 0.247 0.528 0.503
Br 2i 0.290 0.842 0.720
Br 2i 0.901 0.813 0.420
Br 2i 0.863 0.168 0.985
Br 2i 0.250 0.221 0.296
Br 2i 0.938 0.523 0.153
Br 2i 0.650 0.141 0.611
Li has 5 Br at 2.61–2.83 Å; Er has 6 Br at 2.70–2.84 Å; Al has 4 Br at 2.24–2.36 Å; Pb has 7 Br at 2.93–3.27 Å.
By those neighbours, the Li polyhedra share edges with one another and form isolated groups; the Er polyhedra share edges with one another and form isolated groups; no two Al share an anion; the Pb polyhedra share edges with one another and form isolated groups. All the bonds between cations and anions together form a three-dimensional network.

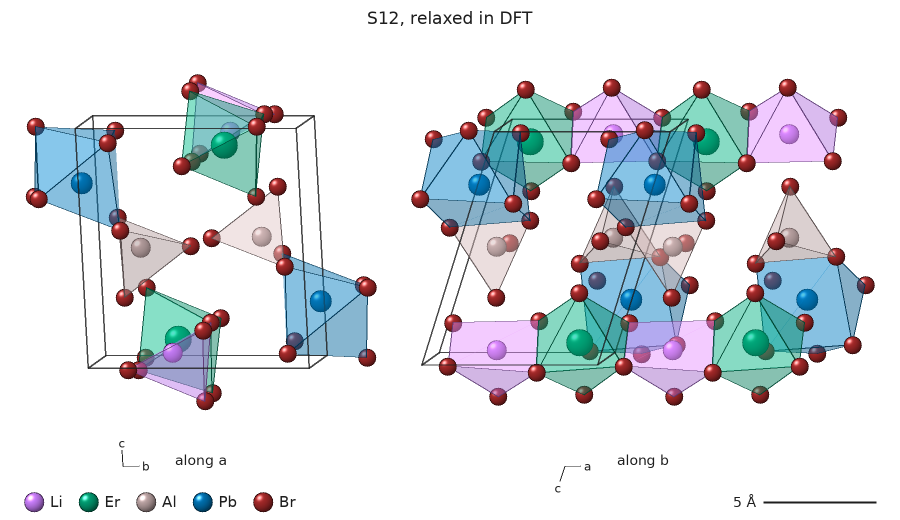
S12, relaxed in DFT, seen along a (left) and along b (right), with its conventional cell outlined. Polyhedra are drawn round Li, Er, Al and Pb.

Volume 31.42 Å³/atom. Energy +3.6 meV/atom above DFT's lowest, where the learned potential had +6.9 above its own lowest of these.
On the final k-mesh, 3×3×2, the largest force is 0.015 eV/Å.
The gap is 3.69 eV, and direct.
The valence top lies at X, and is 99% Br p. Its inverse masses along x, y and z are 1.06, 0.07 and 0.08 per electron mass.
The conduction bottom lies at X, and is 61% Pb p, 16% Br p, 9% Br s, 7% Er d and 5% Br d. Its inverse masses along x, y and z are 1.33, 0.18 and 1.20 per electron mass.
The relaxation and the bands in r²SCAN+rVV10 took 1291 s on 60 CPU cores (Intel(R) Xeon(R) Processor).
The bands nearest the valence top, in eV from it:
Γ: -0.70 -0.68 -0.64 -0.61 -0.60 -0.30 -0.22 -0.01 3.78 3.97 4.03 4.28 4.34 4.43 4.56 4.71
X: -0.79 -0.65 -0.64 -0.62 -0.59 -0.23 -0.21 0.00 3.69 3.94 4.08 4.32 4.41 4.44 4.54 4.62
Y: -0.79 -0.69 -0.67 -0.51 -0.43 -0.41 -0.31 -0.31 4.08 4.08 4.11 4.23 4.45 4.61 4.83 4.84
Z: -0.73 -0.73 -0.67 -0.59 -0.59 -0.35 -0.34 -0.02 3.90 3.96 4.00 4.31 4.43 4.51 4.57 4.61
R_2: -0.83 -0.76 -0.57 -0.49 -0.44 -0.35 -0.24 -0.23 4.09 4.15 4.22 4.43 4.45 4.49 4.49 4.75
T_2: -0.83 -0.72 -0.63 -0.58 -0.50 -0.35 -0.27 -0.25 4.01 4.04 4.26 4.29 4.42 4.49 4.75 4.85
U_2: -0.75 -0.71 -0.70 -0.65 -0.60 -0.37 -0.23 0.00 3.89 3.93 4.13 4.28 4.49 4.51 4.57 4.65
V_2: -0.77 -0.72 -0.68 -0.49 -0.48 -0.35 -0.29 -0.28 4.02 4.09 4.16 4.40 4.49 4.50 4.61 4.83
0.5 of the way from Γ to X: -0.72 -0.68 -0.64 -0.60 -0.58 -0.26 -0.23 0.00 3.72 3.96 4.05 4.32 4.38 4.42 4.54 4.68
0.5 of the way from Y to Γ: -0.73 -0.68 -0.62 -0.61 -0.50 -0.32 -0.27 -0.16 3.92 4.03 4.08 4.24 4.40 4.57 4.64 4.78
0.5 of the way from Γ to Z: -0.72 -0.70 -0.67 -0.61 -0.56 -0.32 -0.29 -0.02 3.83 3.98 4.00 4.31 4.41 4.43 4.53 4.70
0.5 of the way from R_2 to Γ: -0.76 -0.69 -0.66 -0.58 -0.52 -0.25 -0.25 -0.15 3.96 4.06 4.07 4.30 4.38 4.48 4.60 4.69
0.5 of the way from Γ to T_2: -0.73 -0.69 -0.67 -0.58 -0.54 -0.29 -0.23 -0.15 3.91 4.03 4.11 4.26 4.38 4.53 4.65 4.72
0.5 of the way from U_2 to Γ: -0.73 -0.72 -0.65 -0.58 -0.57 -0.32 -0.27 -0.01 3.84 3.94 4.03 4.34 4.40 4.47 4.51 4.70
0.5 of the way from Γ to V_2: -0.77 -0.68 -0.63 -0.60 -0.51 -0.32 -0.25 -0.14 3.86 4.05 4.11 4.35 4.44 4.53 4.59 4.77
The density of states per eV and atom, smeared by 0.1 eV, against the energy in eV from the valence top. An orbital's share counts only what lies in the atoms' spheres. Energies with no states are left out. Columns: total, Al s, Br p, Br d, Er d, Pb s, Pb p.
-7.6: 0.01 0.00 0.00 0.00 0.00 0.00 0.00
-7.4: 0.26 0.00 0.02 0.00 0.00 0.15 0.00
-7.2: 0.45 0.00 0.03 0.00 0.00 0.26 0.00
-7.0: 0.05 0.00 0.00 0.00 0.00 0.03 0.00
-5.0: 0.11 0.02 0.04 0.00 0.00 0.00 0.00
-4.8: 0.57 0.08 0.20 0.00 0.00 0.00 0.00
-4.6: 0.09 0.01 0.03 0.00 0.00 0.00 0.00
-3.6: 0.11 0.00 0.05 0.00 0.00 0.00 0.00
-3.4: 0.75 0.00 0.34 0.00 0.01 0.00 0.01
-3.2: 1.22 0.00 0.55 0.00 0.01 0.00 0.02
-3.0: 0.96 0.00 0.44 0.00 0.02 0.00 0.02
-2.8: 1.16 0.00 0.56 0.00 0.04 0.00 0.01
-2.6: 1.05 0.00 0.52 0.00 0.04 0.00 0.01
-2.4: 0.98 0.00 0.50 0.00 0.04 0.00 0.01
-2.2: 1.14 0.00 0.59 0.00 0.06 0.00 0.01
-2.0: 1.22 0.00 0.65 0.00 0.05 0.00 0.01
-1.8: 1.38 0.00 0.76 0.00 0.03 0.00 0.01
-1.6: 1.32 0.00 0.74 0.00 0.02 0.01 0.01
-1.4: 1.47 0.00 0.85 0.00 0.02 0.01 0.00
-1.2: 1.79 0.00 1.07 0.00 0.02 0.01 0.00
-1.0: 1.55 0.00 0.95 0.00 0.01 0.01 0.00
-0.8: 1.45 0.00 0.89 0.00 0.01 0.02 0.00
-0.6: 1.05 0.00 0.64 0.00 0.01 0.04 0.00
-0.4: 0.62 0.00 0.38 0.00 0.00 0.02 0.00
-0.2: 0.64 0.00 0.40 0.00 0.00 0.01 0.00
0.0: 0.13 0.00 0.08 0.00 0.00 0.00 0.00
0.2: 0.01 0.00 0.01 0.00 0.00 0.00 0.00
3.6: 0.02 0.00 0.00 0.00 0.00 0.00 0.01
3.8: 0.16 0.00 0.02 0.00 0.01 0.00 0.05
4.0: 0.62 0.00 0.06 0.02 0.05 0.00 0.18
4.2: 0.51 0.00 0.05 0.01 0.07 0.00 0.13
4.4: 0.76 0.00 0.07 0.02 0.22 0.00 0.14
4.6: 0.73 0.00 0.07 0.02 0.25 0.00 0.12
4.8: 0.60 0.00 0.06 0.02 0.26 0.00 0.06
5.0: 0.70 0.00 0.08 0.02 0.33 0.00 0.06
5.2: 0.48 0.00 0.04 0.01 0.27 0.00 0.02
5.4: 0.13 0.01 0.02 0.00 0.04 0.00 0.00
5.6: 0.23 0.04 0.05 0.01 0.01 0.00 0.00
5.8: 0.35 0.06 0.08 0.02 0.01 0.00 0.01
6.0: 0.09 0.02 0.02 0.00 0.00 0.00 0.00
6.2: 0.08 0.00 0.01 0.00 0.02 0.00 0.00
6.4: 0.52 0.00 0.04 0.03 0.15 0.00 0.00
6.6: 0.81 0.00 0.07 0.05 0.21 0.00 0.01
6.8: 0.77 0.00 0.07 0.05 0.19 0.00 0.01
7.0: 0.84 0.00 0.09 0.06 0.16 0.00 0.01
7.2: 0.71 0.00 0.08 0.05 0.07 0.00 0.01
7.4: 0.58 0.00 0.06 0.04 0.04 0.00 0.01
7.6: 0.57 0.00 0.06 0.04 0.03 0.00 0.01
7.8: 0.67 0.00 0.07 0.05 0.03 0.00 0.01
8.0: 0.55 0.00 0.05 0.04 0.02 0.00 0.01
8.2: 0.52 0.00 0.05 0.04 0.02 0.00 0.01
8.4: 0.65 0.00 0.05 0.06 0.02 0.00 0.01
8.6: 0.77 0.00 0.06 0.07 0.02 0.00 0.01
8.8: 0.84 0.00 0.07 0.08 0.02 0.00 0.01

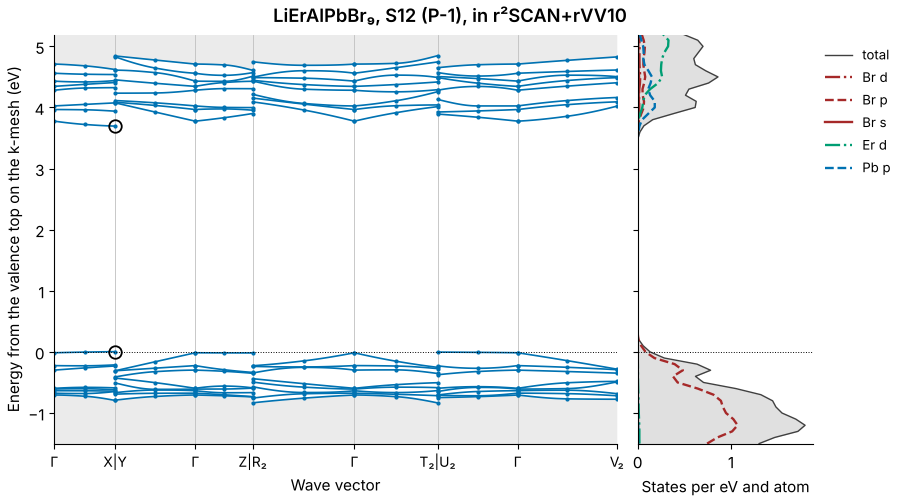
Bands and density of states of S12, in its cell of 26 atoms. The gap is 3.69 eV and direct. The valence top lies at X with most weight on Br p, and the conduction bottom at X with most on Pb p. Dots are calculated levels and lines join them in order of energy; only 16 bands round the valence top were kept, and any others lie in the grey areas. Rings mark the band edges.

S13, an ordered state, has 26 atoms in the cell that was calculated.
Its relaxation, from the learned potential's structure, with the volume in Å³/atom, the pressure in GPa, the largest force in eV/Å and the energy in meV/atom above the last step's:
31.489 +0.40 0.131 +0.76
32.123 +0.14 0.124 +0.75
31.773 +0.02 0.017 0.00
Relaxed:
P1; a 7.859, b 9.985, c 11.060, α 94.5, β 107.1, γ 91.2
Li 0.568 0.545 0.635
Li 0.624 0.374 0.059
Er 0.167 0.368 0.090
Er 0.834 0.672 0.949
Al 0.197 0.783 0.520
Al 0.797 0.249 0.509
Pb 0.006 0.030 0.799
Pb 0.990 0.000 0.229
Br 0.457 0.528 0.177
Br 0.658 0.845 0.063
Br 0.244 0.556 0.515
Br 0.293 0.868 0.733
Br 0.899 0.827 0.435
Br 0.857 0.185 0.004
Br 0.236 0.244 0.309
Br 0.935 0.539 0.172
Br 0.765 0.476 0.502
Br 0.692 0.156 0.299
Br 0.643 0.161 0.635
Br 0.132 0.854 0.027
Br 0.744 0.780 0.719
Br 0.045 0.488 0.863
Br 0.093 0.198 0.596
Br 0.550 0.493 0.850
Br 0.350 0.881 0.399
Br 0.337 0.186 0.970
Li has 4 or 5 Br at 2.51–2.82 Å; Er has 6 Br at 2.64–2.89 Å; Al has 4 Br at 2.29–2.33 Å; Pb has 7 Br at 2.99–3.26 Å.
By those neighbours, the Li polyhedra share corners with one another and form isolated groups; the Er polyhedra share edges with one another and form isolated groups; no two Al share an anion; the Pb polyhedra share edges with one another and form isolated groups. All the bonds between cations and anions together form a three-dimensional network.

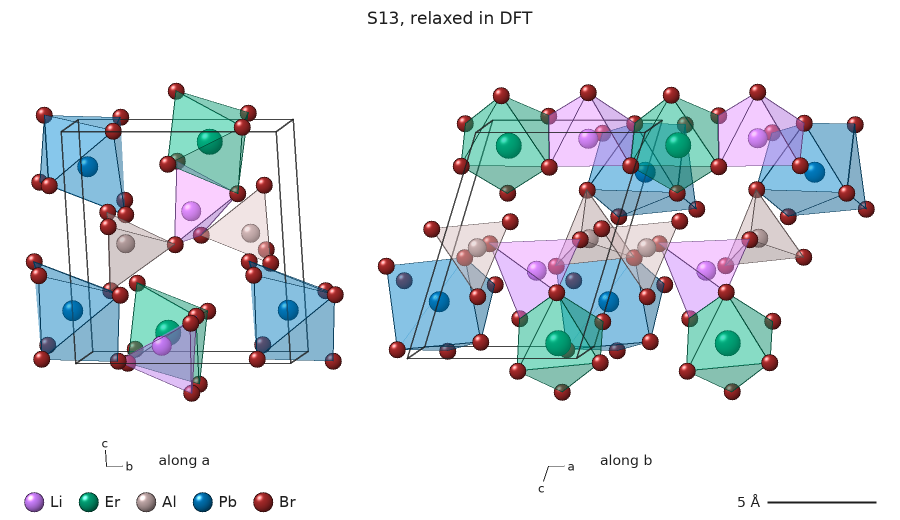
S13, relaxed in DFT, seen along a (left) and along b (right), with its conventional cell outlined. Polyhedra are drawn round Li, Er, Al and Pb.

Volume 31.77 Å³/atom. Energy +4.7 meV/atom above DFT's lowest, where the learned potential had +7.0 above its own lowest of these.
On the final k-mesh, 3×3×2, the largest force is 0.017 eV/Å.
The gap is 3.81 eV, and the smallest direct one 3.86 eV.
The valence top lies at T_2, and is 91% Br p and 8% Pb s. Its inverse masses along x, y and z are 0.29, 0.25 and 0.18 per electron mass.
The conduction bottom lies at X, and is 63% Pb p, 16% Br p, 10% Br s, 5% Er d and 4% Br d. Its inverse masses along x, y and z are 1.20, 0.29 and 1.25 per electron mass.
The relaxation and the bands in r²SCAN+rVV10 took 1121 s on 60 CPU cores (Intel(R) Xeon(R) Processor).
The bands nearest the valence top, in eV from it:
Γ: -0.55 -0.52 -0.49 -0.43 -0.32 -0.28 -0.21 -0.08 3.91 4.20 4.36 4.46 4.60 4.76 4.83 4.89
X: -0.60 -0.57 -0.45 -0.42 -0.33 -0.28 -0.22 -0.02 3.84 4.19 4.41 4.42 4.62 4.79 4.83 4.85
Y: -0.60 -0.59 -0.51 -0.49 -0.44 -0.36 -0.28 0.01 4.14 4.29 4.33 4.48 4.70 4.87 5.00 5.10
Z: -0.58 -0.52 -0.49 -0.42 -0.30 -0.28 -0.26 -0.13 4.06 4.12 4.42 4.50 4.58 4.79 4.83 4.87
R_2: -0.65 -0.63 -0.59 -0.45 -0.37 -0.35 -0.17 -0.01 4.22 4.33 4.38 4.58 4.66 4.76 4.92 4.96
T_2: -0.65 -0.61 -0.54 -0.52 -0.47 -0.40 -0.23 0.03 4.18 4.27 4.35 4.56 4.63 4.80 4.96 5.11
U_2: -0.62 -0.57 -0.52 -0.41 -0.34 -0.27 -0.26 -0.06 4.01 4.21 4.40 4.53 4.54 4.79 4.83 4.91
V_2: -0.68 -0.59 -0.55 -0.47 -0.40 -0.34 -0.23 -0.04 4.11 4.34 4.37 4.48 4.76 4.80 4.90 5.03
0.5 of the way from Γ to X: -0.58 -0.53 -0.46 -0.38 -0.37 -0.28 -0.22 -0.04 3.87 4.20 4.38 4.44 4.63 4.76 4.80 4.91
0.5 of the way from Y to Γ: -0.61 -0.52 -0.48 -0.45 -0.41 -0.36 -0.23 -0.03 4.03 4.26 4.33 4.46 4.65 4.81 4.95 5.01
0.5 of the way from Γ to Z: -0.57 -0.50 -0.48 -0.43 -0.31 -0.28 -0.23 -0.11 3.98 4.16 4.39 4.49 4.60 4.77 4.84 4.87
0.5 of the way from R_2 to Γ: -0.61 -0.55 -0.50 -0.47 -0.41 -0.36 -0.23 0.01 4.07 4.23 4.34 4.49 4.61 4.81 4.86 4.97
0.5 of the way from Γ to T_2: -0.60 -0.57 -0.52 -0.50 -0.42 -0.33 -0.23 -0.01 4.07 4.22 4.33 4.50 4.62 4.79 4.91 5.02
0.5 of the way from U_2 to Γ: -0.56 -0.55 -0.50 -0.41 -0.35 -0.28 -0.24 -0.06 3.96 4.17 4.39 4.47 4.60 4.80 4.82 4.91
0.5 of the way from Γ to V_2: -0.62 -0.57 -0.51 -0.46 -0.39 -0.34 -0.21 -0.06 3.98 4.27 4.39 4.46 4.69 4.85 4.87 4.97
The density of states per eV and atom, smeared by 0.1 eV, against the energy in eV from the valence top. An orbital's share counts only what lies in the atoms' spheres. Energies with no states are left out. Columns: total, Al s, Br p, Br d, Er d, Pb s, Pb p.
-7.4: 0.04 0.00 0.00 0.00 0.00 0.02 0.00
-7.2: 0.31 0.00 0.02 0.00 0.00 0.18 0.00
-7.0: 0.23 0.00 0.01 0.00 0.00 0.13 0.00
-6.8: 0.18 0.00 0.01 0.00 0.00 0.11 0.00
-5.0: 0.12 0.02 0.04 0.00 0.00 0.00 0.00
-4.8: 0.55 0.08 0.19 0.00 0.00 0.00 0.00
-4.6: 0.10 0.01 0.03 0.00 0.00 0.00 0.00
-3.6: 0.01 0.00 0.00 0.00 0.00 0.00 0.00
-3.4: 0.20 0.00 0.09 0.00 0.00 0.00 0.00
-3.2: 0.80 0.00 0.36 0.00 0.01 0.00 0.01
-3.0: 1.21 0.00 0.56 0.00 0.01 0.00 0.02
-2.8: 1.10 0.00 0.52 0.00 0.01 0.00 0.01
-2.6: 0.85 0.00 0.41 0.00 0.02 0.00 0.01
-2.4: 1.00 0.00 0.49 0.00 0.03 0.00 0.01
-2.2: 1.01 0.00 0.51 0.00 0.04 0.00 0.01
-2.0: 1.15 0.00 0.59 0.00 0.05 0.00 0.01
-1.8: 1.31 0.00 0.70 0.00 0.05 0.00 0.01
-1.6: 1.40 0.00 0.77 0.00 0.04 0.01 0.01
-1.4: 1.38 0.00 0.78 0.00 0.03 0.01 0.01
-1.2: 1.48 0.00 0.86 0.00 0.02 0.01 0.00
-1.0: 1.69 0.00 1.01 0.00 0.02 0.01 0.00
-0.8: 1.87 0.00 1.14 0.00 0.02 0.01 0.00
-0.6: 1.52 0.00 0.94 0.00 0.01 0.02 0.00
-0.4: 1.11 0.00 0.69 0.00 0.01 0.02 0.00
-0.2: 0.60 0.00 0.37 0.00 0.01 0.02 0.00
0.0: 0.30 0.00 0.18 0.00 0.00 0.01 0.00
0.2: 0.02 0.00 0.01 0.00 0.00 0.00 0.00
3.8: 0.05 0.00 0.00 0.00 0.00 0.00 0.01
4.0: 0.20 0.00 0.02 0.01 0.01 0.00 0.06
4.2: 0.47 0.00 0.05 0.01 0.03 0.00 0.14
4.4: 0.63 0.00 0.07 0.02 0.04 0.00 0.19
4.6: 0.52 0.00 0.05 0.02 0.12 0.00 0.11
4.8: 0.73 0.00 0.07 0.02 0.27 0.00 0.10
5.0: 0.58 0.00 0.06 0.02 0.22 0.00 0.08
5.2: 0.50 0.01 0.05 0.02 0.23 0.00 0.04
5.4: 0.71 0.01 0.07 0.02 0.37 0.00 0.03
5.6: 0.45 0.03 0.06 0.02 0.18 0.00 0.01
5.8: 0.37 0.06 0.08 0.02 0.02 0.00 0.01
6.0: 0.18 0.03 0.04 0.01 0.01 0.00 0.00
6.2: 0.01 0.00 0.00 0.00 0.00 0.00 0.00
6.4: 0.19 0.00 0.01 0.01 0.02 0.00 0.00
6.6: 0.60 0.00 0.05 0.04 0.09 0.00 0.01
6.8: 0.80 0.00 0.07 0.05 0.17 0.00 0.01
7.0: 0.79 0.00 0.08 0.05 0.18 0.00 0.01
7.2: 0.98 0.00 0.10 0.06 0.21 0.00 0.01
7.4: 0.69 0.00 0.08 0.05 0.11 0.00 0.01
7.6: 0.46 0.00 0.05 0.03 0.06 0.00 0.00
7.8: 0.48 0.00 0.04 0.03 0.03 0.00 0.00
8.0: 0.64 0.00 0.06 0.05 0.03 0.00 0.01
8.2: 0.52 0.00 0.05 0.04 0.02 0.00 0.01
8.4: 0.74 0.00 0.06 0.06 0.03 0.00 0.01
8.6: 0.73 0.00 0.06 0.06 0.02 0.00 0.01
8.8: 0.71 0.00 0.05 0.07 0.02 0.00 0.01
9.0: 0.72 0.00 0.06 0.07 0.02 0.00 0.01

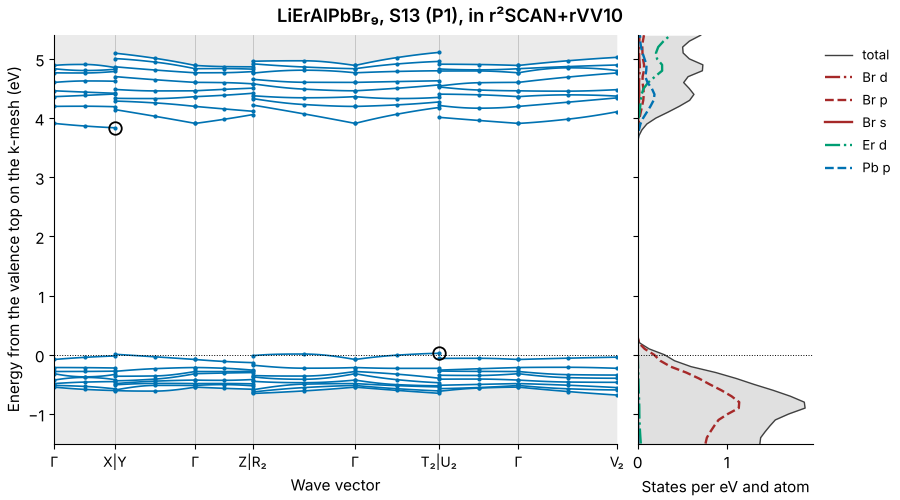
Bands and density of states of S13, in its cell of 26 atoms. The gap is 3.81 eV and indirect. The valence top lies at T₂ with most weight on Br p, and the conduction bottom at X with most on Pb p. Dots are calculated levels and lines join them in order of energy; only 16 bands round the valence top were kept, and any others lie in the grey areas. Rings mark the band edges.

S16, an ordered state, has 26 atoms in the cell that was calculated.
Relaxed:
P1; a 7.819, b 10.097, c 10.928, α 94.8, β 104.6, γ 91.9
Li 0.434 0.470 0.379
Li 0.592 0.268 0.852
Er 0.176 0.375 0.068
Er 0.832 0.661 0.934
Al 0.204 0.779 0.505
Al 0.793 0.241 0.505
Pb 0.014 0.012 0.793
Pb 0.988 0.989 0.219
Br 0.450 0.545 0.173
Br 0.670 0.845 0.059
Br 0.233 0.554 0.513
Br 0.309 0.872 0.715
Br 0.908 0.824 0.426
Br 0.875 0.182 0.995
Br 0.242 0.252 0.290
Br 0.947 0.540 0.158
Br 0.749 0.464 0.509
Br 0.694 0.146 0.297
Br 0.634 0.141 0.631
Br 0.137 0.847 0.013
Br 0.765 0.781 0.712
Br 0.051 0.484 0.842
Br 0.087 0.197 0.582
Br 0.542 0.502 0.834
Br 0.356 0.870 0.375
Br 0.349 0.184 0.953
Li has 4 Br at 2.43–2.73 Å; Er has 6 Br at 2.65–2.91 Å; Al has 4 Br at 2.29–2.34 Å; Pb has 7 Br at 2.91–3.42 Å.
By those neighbours, no two Li share an anion; the Er polyhedra share edges with one another and form isolated groups; no two Al share an anion; the Pb polyhedra share edges with one another and form isolated groups. All the bonds between cations and anions together form a three-dimensional network.
Volume 31.95 Å³/atom. Energy +7.1 meV/atom above DFT's lowest, where the learned potential had +7.5 above its own lowest of these.
On the final k-mesh, 3×3×2, the largest force is 0.017 eV/Å.
The gap is 3.98 eV, and the smallest direct one 4.01 eV.
The valence top lies at Y, and is 92% Br p and 6% Pb s. Its inverse masses along x, y and z are 0.48, 0.21 and 0.20 per electron mass.
The conduction bottom lies at X, and is 64% Pb p, 17% Br p, 9% Br s, 4% Br d and 3% Er d. Its inverse masses along x, y and z are 0.71, 0.22 and 1.21 per electron mass.
The relaxation and the bands in r²SCAN+rVV10 took 1380 s on 60 CPU cores (AMD EPYC).

S184, an ordered state, has 26 atoms in the cell that was calculated.
Relaxed:
P1; a 6.931, b 7.540, c 18.737, α 78.9, β 81.0, γ 62.8
Li 0.995 0.671 0.735
Li 0.527 0.528 0.825
Er 0.947 0.948 0.518
Er 0.470 0.797 0.637
Al 0.988 0.406 0.904
Al 0.516 0.761 0.124
Pb 0.395 0.140 0.391
Pb 0.443 0.268 0.167
Br 0.218 0.864 0.764
Br 0.391 0.665 0.039
Br 0.744 0.907 0.075
Br 0.704 0.968 0.278
Br 0.281 0.326 0.814
Br 0.726 0.733 0.502
Br 0.248 0.599 0.604
Br 0.155 0.146 0.562
Br 0.672 0.296 0.448
Br 0.779 0.462 0.704
Br 0.213 0.836 0.399
Br 0.219 0.987 0.188
Br 0.803 0.219 0.904
Br 0.148 0.459 0.287
Br 0.686 0.017 0.655
Br 0.699 0.473 0.204
Br 0.747 0.738 0.863
Br 0.104 0.364 0.015
Li has 5 or 6 Br at 2.60–2.88 Å; Er has 6 Br at 2.67–2.88 Å; Al has 4 Br at 2.26–2.35 Å; Pb has 4 or 6 Br at 2.80–3.37 Å (uncounted ones from 3.38).
By those neighbours, the Li polyhedra share edges with one another and form chains; the Er polyhedra share edges with one another and form chains; no two Al share an anion; the Pb polyhedra share edges with one another and form isolated groups. All the bonds between cations and anions together form sheets.
Volume 32.77 Å³/atom. Energy +18.1 meV/atom above DFT's lowest, where the learned potential had +17.2 above its own lowest of these.
On the final k-mesh, 4×4×2, the largest force is 0.015 eV/Å.
The gap is 3.77 eV, and the smallest direct one 3.96 eV.
The valence top lies at Γ, and is 77% Br p and 18% Pb s. Its inverse masses along x, y and z are 0.70, 0.30 and 0.02 per electron mass.
The conduction bottom lies at R, and is 70% Er d, 12% Pb p, 9% Br p and 6% Br d. Its inverse masses along x, y and z are 1.34, 0.28 and 0.01 per electron mass.
The relaxation and the bands in r²SCAN+rVV10 took 40.81 CPU core-hours.

S19, an ordered state, has 52 atoms in the cell that was calculated.
Relaxed:
P1; a 10.996, b 12.576, c 12.896, α 103.2, β 96.9, γ 103.8
Li 0.392 0.518 0.973
Li 0.043 0.490 0.155
Li 0.628 0.045 0.530
Li 0.241 0.054 0.665
Er 0.926 0.731 0.109
Er 0.069 0.250 0.929
Er 0.936 0.235 0.607
Er 0.070 0.758 0.430
Al 0.496 0.516 0.299
Al 0.515 0.483 0.742
Al 0.502 0.016 0.810
Al 0.505 0.982 0.237
Pb 0.208 0.485 0.521
Pb 0.784 0.513 0.519
Pb 0.206 0.986 0.031
Pb 0.790 0.001 0.022
Br 0.836 0.508 0.062
Br 0.958 0.256 0.107
Br 0.500 0.616 0.171
Br 0.283 0.423 0.294
Br 0.585 0.140 0.978
Br 0.012 0.477 0.667
Br 0.707 0.758 0.009
Br 0.850 0.258 0.806
Br 0.519 0.393 0.878
Br 0.722 0.582 0.744
Br 0.384 0.601 0.784
Br 0.989 0.511 0.368
Br 0.294 0.233 0.025
Br 0.154 0.720 0.229
Br 0.420 0.858 0.066
Br 0.161 0.480 0.985
Br 0.620 0.392 0.274
Br 0.055 0.744 0.942
Br 0.838 0.010 0.562
Br 0.946 0.748 0.600
Br 0.493 0.112 0.676
Br 0.285 0.928 0.797
Br 0.579 0.639 0.471
Br 0.012 0.978 0.174
Br 0.708 0.251 0.511
Br 0.845 0.759 0.308
Br 0.495 0.889 0.371
Br 0.718 0.070 0.245
Br 0.384 0.109 0.263
Br 0.986 0.011 0.871
Br 0.289 0.734 0.533
Br 0.167 0.235 0.733
Br 0.429 0.363 0.571
Br 0.170 0.982 0.471
Br 0.619 0.889 0.774
Br 0.059 0.242 0.438
Li has 4 or 5 Br at 2.42–2.86 Å; Er has 6 Br at 2.65–2.91 Å; Al has 4 Br at 2.28–2.35 Å; Pb has 7 Br at 2.93–3.49 Å.
By those neighbours, the Li polyhedra share corners with one another and form isolated groups; the Er polyhedra share edges with one another and form isolated groups; no two Al share an anion; the Pb polyhedra share edges with one another and form isolated groups. All the bonds between cations and anions together form a three-dimensional network.
Volume 31.87 Å³/atom. Energy +7.0 meV/atom above DFT's lowest, where the learned potential had +8.3 above its own lowest of these.
On the final k-mesh, 2×2×2, the largest force is 0.051 eV/Å.
The gap is 3.90 eV, and direct.
The valence top lies at k = (0.000, 0.500, 0.500) in the calculated cell's axes, and is 92% Br p and 6% Pb s. Its inverse masses along x, y and z are 0.26, 0.43 and 0.17 per electron mass.
The conduction bottom lies at k = (0.000, 0.500, 0.500) in the calculated cell's axes, and is 64% Pb p, 16% Br p, 10% Br s, 4% Br d and 4% Er d. Its inverse masses along x, y and z are 1.41, 0.34 and 0.94 per electron mass.
The relaxation and the bands in r²SCAN+rVV10 took 3451 s on 60 CPU cores (AMD EPYC).

S21, an ordered state, has 26 atoms in the cell that was calculated.
Its relaxation, from the learned potential's structure, with the volume in Å³/atom, the pressure in GPa, the largest force in eV/Å and the energy in meV/atom above the last step's:
31.555 0.00 0.011 +0.01
32.190 -0.27 0.010 +0.59
31.509 +0.02 0.023 0.00
Relaxed:
P1; a 7.795, b 9.982, c 11.195, α 95.3, β 108.9, γ 91.0
Li 0.196 0.466 0.676
Li 0.621 0.375 0.052
Er 0.179 0.356 0.094
Er 0.822 0.661 0.927
Al 0.217 0.775 0.510
Al 0.828 0.247 0.507
Pb 0.009 0.013 0.798
Pb 0.999 0.987 0.219
Br 0.468 0.524 0.181
Br 0.656 0.834 0.047
Br 0.291 0.554 0.498
Br 0.299 0.849 0.726
Br 0.912 0.816 0.421
Br 0.865 0.171 0.996
Br 0.248 0.235 0.308
Br 0.938 0.533 0.155
Br 0.821 0.475 0.513
Br 0.713 0.153 0.297
Br 0.672 0.158 0.627
Br 0.137 0.837 0.020
Br 0.754 0.776 0.707
Br 0.049 0.470 0.859
Br 0.132 0.194 0.601
Br 0.540 0.474 0.835
Br 0.368 0.884 0.398
Br 0.355 0.179 0.977
Li has 5 Br at 2.55–2.97 Å; Er has 6 Br at 2.64–2.89 Å; Al has 4 Br at 2.27–2.35 Å; Pb has 7 Br at 2.94–3.34 Å.
By those neighbours, the Li polyhedra share corners with one another and form isolated groups; the Er polyhedra share edges with one another and form isolated groups; no two Al share an anion; the Pb polyhedra share edges with one another and form isolated groups. All the bonds between cations and anions together form a three-dimensional network.

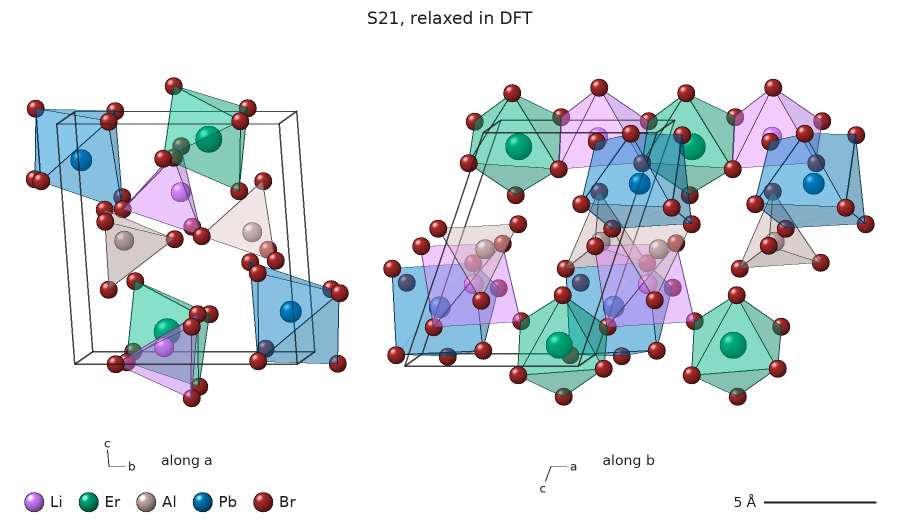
S21, relaxed in DFT, seen along a (left) and along b (right), with its conventional cell outlined. Polyhedra are drawn round Li, Er, Al and Pb.

Volume 31.51 Å³/atom. Energy +5.6 meV/atom above DFT's lowest, where the learned potential had +8.4 above its own lowest of these.
On the final k-mesh, 3×3×2, the largest force is 0.023 eV/Å.
The gap is 3.95 eV, and the smallest direct one 3.98 eV.
The valence top lies at T_2, and is 90% Br p and 8% Pb s. Its inverse masses along x, y and z are 0.18, 0.16 and 0.17 per electron mass.
The conduction bottom lies at X, and is 61% Pb p, 15% Br p, 10% Br s, 7% Er d and 5% Br d. Its inverse masses along x, y and z are 1.11, 0.35 and 1.42 per electron mass.
The relaxation and the bands in r²SCAN+rVV10 took 38.85 CPU core-hours.
The bands nearest the valence top, in eV from it:
Γ: -0.46 -0.43 -0.36 -0.32 -0.31 -0.20 -0.17 -0.06 4.06 4.21 4.44 4.64 4.69 4.86 4.91 4.97
X: -0.44 -0.41 -0.37 -0.34 -0.31 -0.25 -0.13 -0.01 3.97 4.24 4.50 4.58 4.69 4.84 4.91 4.96
Y: -0.54 -0.46 -0.42 -0.40 -0.30 -0.28 -0.24 0.01 4.26 4.28 4.50 4.65 4.81 4.95 5.08 5.22
Z: -0.49 -0.45 -0.36 -0.32 -0.31 -0.24 -0.19 -0.07 4.14 4.24 4.48 4.64 4.71 4.85 4.90 4.96
R_2: -0.57 -0.52 -0.43 -0.38 -0.31 -0.22 -0.15 -0.01 4.30 4.42 4.60 4.65 4.72 4.85 4.92 5.17
T_2: -0.56 -0.51 -0.48 -0.39 -0.35 -0.29 -0.18 0.02 4.23 4.42 4.54 4.63 4.71 4.90 5.03 5.23
U_2: -0.49 -0.45 -0.39 -0.34 -0.30 -0.24 -0.17 -0.05 4.17 4.25 4.51 4.63 4.65 4.87 4.92 5.03
V_2: -0.59 -0.48 -0.46 -0.35 -0.33 -0.24 -0.19 -0.01 4.22 4.33 4.56 4.63 4.86 4.87 4.92 5.22
0.5 of the way from Γ to X: -0.46 -0.42 -0.38 -0.33 -0.30 -0.23 -0.15 -0.03 4.00 4.23 4.46 4.62 4.71 4.83 4.90 4.96
0.5 of the way from Y to Γ: -0.53 -0.45 -0.41 -0.36 -0.31 -0.24 -0.18 -0.03 4.16 4.25 4.47 4.61 4.75 4.91 5.01 5.08
0.5 of the way from Γ to Z: -0.48 -0.43 -0.36 -0.32 -0.31 -0.22 -0.16 -0.08 4.13 4.19 4.46 4.63 4.72 4.84 4.88 4.97
0.5 of the way from R_2 to Γ: -0.52 -0.46 -0.44 -0.38 -0.30 -0.27 -0.20 0.01 4.21 4.27 4.50 4.60 4.71 4.84 4.93 5.08
0.5 of the way from Γ to T_2: -0.52 -0.49 -0.44 -0.36 -0.30 -0.25 -0.19 0.00 4.18 4.25 4.51 4.61 4.72 4.87 5.00 5.09
0.5 of the way from U_2 to Γ: -0.49 -0.44 -0.37 -0.34 -0.29 -0.23 -0.18 -0.04 4.11 4.20 4.48 4.63 4.70 4.87 4.89 4.98
0.5 of the way from Γ to V_2: -0.52 -0.48 -0.42 -0.36 -0.31 -0.22 -0.15 -0.05 4.10 4.29 4.52 4.62 4.78 4.92 4.96 5.07
The density of states per eV and atom, smeared by 0.1 eV, against the energy in eV from the valence top. An orbital's share counts only what lies in the atoms' spheres. Energies with no states are left out. Columns: total, Al s, Br p, Br d, Er d, Pb s, Pb p.
-7.2: 0.13 0.00 0.01 0.00 0.00 0.08 0.00
-7.0: 0.32 0.00 0.02 0.00 0.00 0.19 0.00
-6.8: 0.29 0.00 0.02 0.00 0.00 0.17 0.00
-6.6: 0.02 0.00 0.00 0.00 0.00 0.01 0.00
-5.0: 0.02 0.00 0.01 0.00 0.00 0.00 0.00
-4.8: 0.40 0.06 0.14 0.00 0.00 0.00 0.00
-4.6: 0.34 0.05 0.12 0.00 0.00 0.00 0.00
-4.4: 0.01 0.00 0.00 0.00 0.00 0.00 0.00
-3.4: 0.09 0.00 0.04 0.00 0.00 0.00 0.00
-3.2: 0.66 0.00 0.30 0.00 0.01 0.00 0.01
-3.0: 1.24 0.00 0.57 0.00 0.01 0.00 0.02
-2.8: 1.01 0.00 0.47 0.00 0.01 0.00 0.02
-2.6: 0.88 0.00 0.42 0.00 0.02 0.00 0.02
-2.4: 1.05 0.00 0.52 0.00 0.04 0.00 0.01
-2.2: 0.99 0.00 0.50 0.00 0.04 0.00 0.01
-2.0: 1.07 0.00 0.55 0.00 0.04 0.00 0.01
-1.8: 1.27 0.00 0.67 0.00 0.05 0.00 0.01
-1.6: 1.33 0.00 0.73 0.00 0.04 0.00 0.01
-1.4: 1.33 0.00 0.75 0.00 0.03 0.01 0.01
-1.2: 1.40 0.00 0.81 0.00 0.02 0.01 0.01
-1.0: 1.54 0.00 0.91 0.00 0.02 0.01 0.00
-0.8: 1.71 0.00 1.03 0.00 0.02 0.01 0.00
-0.6: 1.67 0.00 1.02 0.00 0.01 0.01 0.00
-0.4: 1.41 0.00 0.87 0.00 0.01 0.02 0.00
-0.2: 0.93 0.00 0.58 0.00 0.01 0.03 0.00
0.0: 0.38 0.00 0.23 0.00 0.00 0.02 0.00
0.2: 0.03 0.00 0.02 0.00 0.00 0.00 0.00
3.8: 0.01 0.00 0.00 0.00 0.00 0.00 0.00
4.0: 0.10 0.00 0.01 0.00 0.01 0.00 0.03
4.2: 0.42 0.00 0.04 0.01 0.03 0.00 0.13
4.4: 0.42 0.00 0.05 0.01 0.03 0.00 0.12
4.6: 0.67 0.00 0.07 0.02 0.10 0.00 0.17
4.8: 0.67 0.00 0.06 0.02 0.22 0.00 0.11
5.0: 0.65 0.00 0.06 0.02 0.25 0.00 0.08
5.2: 0.70 0.00 0.07 0.02 0.31 0.00 0.06
5.4: 0.83 0.01 0.08 0.03 0.43 0.00 0.05
5.6: 0.28 0.01 0.04 0.01 0.11 0.00 0.01
5.8: 0.27 0.04 0.06 0.01 0.01 0.00 0.01
6.0: 0.31 0.06 0.07 0.02 0.01 0.00 0.01
6.2: 0.07 0.01 0.02 0.00 0.00 0.00 0.00
6.4: 0.26 0.00 0.02 0.01 0.05 0.00 0.00
6.6: 0.63 0.01 0.05 0.04 0.14 0.00 0.01
6.8: 0.71 0.00 0.06 0.04 0.15 0.00 0.01
7.0: 0.64 0.00 0.06 0.04 0.15 0.00 0.01
7.2: 0.88 0.00 0.09 0.06 0.19 0.00 0.01
7.4: 0.76 0.00 0.08 0.05 0.11 0.00 0.01
7.6: 0.48 0.00 0.05 0.03 0.04 0.00 0.01
7.8: 0.50 0.00 0.05 0.03 0.03 0.00 0.01
8.0: 0.56 0.00 0.05 0.04 0.03 0.00 0.01
8.2: 0.58 0.00 0.05 0.04 0.02 0.00 0.01
8.4: 0.62 0.00 0.05 0.05 0.02 0.00 0.01
8.6: 0.66 0.00 0.05 0.06 0.02 0.00 0.01
8.8: 0.76 0.00 0.06 0.07 0.02 0.00 0.01
9.0: 0.78 0.00 0.06 0.08 0.02 0.00 0.01

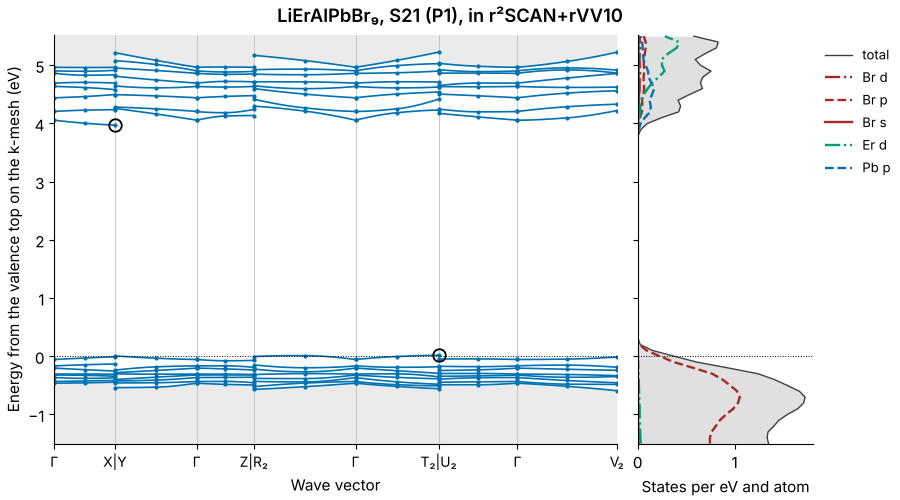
Bands and density of states of S21, in its cell of 26 atoms. The gap is 3.95 eV and indirect. The valence top lies at T₂ with most weight on Br p, and the conduction bottom at X with most on Pb p. Dots are calculated levels and lines join them in order of energy; only 16 bands round the valence top were kept, and any others lie in the grey areas. Rings mark the band edges.

S214, an ordered state, has 26 atoms in the cell that was calculated.
Relaxed:
P1; a 7.090, b 7.462, c 18.514, α 79.4, β 80.8, γ 61.9
Li 0.989 0.679 0.727
Li 0.527 0.524 0.815
Er 0.426 0.078 0.395
Er 0.470 0.796 0.630
Al 0.972 0.410 0.900
Al 0.492 0.760 0.120
Pb 0.934 0.964 0.512
Pb 0.412 0.266 0.173
Br 0.213 0.868 0.756
Br 0.379 0.645 0.037
Br 0.697 0.924 0.070
Br 0.698 0.944 0.274
Br 0.270 0.328 0.813
Br 0.714 0.721 0.487
Br 0.263 0.588 0.600
Br 0.200 0.163 0.539
Br 0.619 0.299 0.421
Br 0.786 0.456 0.693
Br 0.231 0.846 0.383
Br 0.191 0.994 0.183
Br 0.801 0.215 0.896
Br 0.144 0.405 0.312
Br 0.662 0.016 0.661
Br 0.669 0.479 0.206
Br 0.730 0.743 0.858
Br 0.068 0.373 0.015
Li has 5 or 6 Br at 2.61–2.91 Å; Er has 6 Br at 2.69–2.91 Å; Al has 4 Br at 2.27–2.34 Å; Pb has 6 Br at 2.89–3.37 Å.
By those neighbours, the Li polyhedra share edges with one another and form chains; the Er polyhedra share edges with one another and form isolated groups; no two Al share an anion; no two Pb share an anion. All the bonds between cations and anions together form sheets.
Volume 32.55 Å³/atom. Energy +18.2 meV/atom above DFT's lowest, where the learned potential had +18.3 above its own lowest of these.
On the final k-mesh, 4×4×2, the largest force is 0.011 eV/Å.
The gap is 3.98 eV, and the smallest direct one 4.00 eV.
The valence top lies at Z, and is 76% Br p and 21% Pb s. Its inverse masses along x, y and z are 0.24, 0.00 and 0.13 per electron mass.
The conduction bottom lies at 0.5 of the way from Γ to X, and is 60% Pb p, 23% Br p, 6% Br s and 4% Br d. Its inverse masses along x, y and z are 0.05, 0.19 and 0.04 per electron mass.
The relaxation and the bands in r²SCAN+rVV10 took 57.8 CPU core-hours.

S234, an ordered state, has 26 atoms in the cell that was calculated.
Relaxed:
P1; a 9.756, b 9.819, c 10.130, α 74.6, β 64.9, γ 75.5
Li 0.891 0.542 0.542
Li 0.417 0.244 0.032
Er 0.924 0.430 0.898
Er 0.098 0.636 0.074
Al 0.391 0.826 0.404
Al 0.618 0.243 0.570
Pb 0.776 0.031 0.220
Pb 0.233 0.021 0.766
Br 0.802 0.666 0.759
Br 0.346 0.771 0.950
Br 0.384 0.614 0.364
Br 0.493 0.972 0.171
Br 0.548 0.836 0.522
Br 0.072 0.170 0.033
Br 0.031 0.306 0.653
Br 0.196 0.529 0.813
Br 0.626 0.459 0.608
Br 0.521 0.102 0.805
Br 0.860 0.139 0.435
Br 0.941 0.891 0.945
Br 0.977 0.756 0.324
Br 0.826 0.531 0.160
Br 0.463 0.237 0.453
Br 0.217 0.391 0.211
Br 0.150 0.929 0.543
Br 0.669 0.295 0.027
Li has 4 Br at 2.49–2.75 Å; Er has 6 Br at 2.66–2.91 Å; Al has 4 Br at 2.24–2.35 Å; Pb has 8 Br at 2.95–3.51 Å.
By those neighbours, no two Li share an anion; the Er polyhedra share edges with one another and form isolated groups; no two Al share an anion; the Pb polyhedra share edges with one another and form chains. All the bonds between cations and anions together form a three-dimensional network.
Volume 32.16 Å³/atom. Energy +18.6 meV/atom above DFT's lowest, where the learned potential had +19.0 above its own lowest of these.
On the final k-mesh, 3×3×3, the largest force is 0.013 eV/Å.
The gap is 3.85 eV, and direct.
The valence top lies at Y, and is 97% Br p. Its inverse masses along x, y and z are 0.51, 0.00 and 0.21 per electron mass.
The conduction bottom lies at Y, and is 66% Pb p, 18% Br p, 6% Br s, 5% Br d and 3% Er d. Its inverse masses along x, y and z are 0.69, 0.63 and 1.26 per electron mass.
The relaxation and the bands in r²SCAN+rVV10 took 183.78 CPU core-hours.

S249, an ordered state, has 26 atoms in the cell that was calculated.
Relaxed:
P1; a 8.165, b 9.279, c 10.889, α 99.2, β 90.1, γ 90.0
Li 0.994 0.762 0.214
Li 0.996 0.225 0.784
Er 0.751 0.494 0.502
Er 0.239 0.497 0.496
Al 0.246 0.155 0.015
Al 0.744 0.837 0.983
Pb 0.504 0.860 0.321
Pb 0.486 0.131 0.677
Br 0.505 0.713 0.988
Br 0.017 0.301 0.023
Br 0.239 0.386 0.717
Br 0.240 0.609 0.276
Br 0.740 0.000 0.500
Br 0.251 0.991 0.498
Br 0.996 0.685 0.596
Br 0.995 0.307 0.401
Br 0.751 0.605 0.281
Br 0.751 0.381 0.722
Br 0.495 0.308 0.408
Br 0.496 0.683 0.590
Br 0.486 0.279 0.010
Br 0.974 0.690 0.974
Br 0.774 0.999 0.170
Br 0.757 0.968 0.819
Br 0.234 0.024 0.179
Br 0.217 0.992 0.828
Li has 4 Br at 2.59–2.94 Å; Er has 6 Br at 2.75–2.80 Å; Al has 4 Br at 2.27–2.34 Å; Pb has 6 Br at 2.89–3.21 Å.
By those neighbours, no two Li share an anion; the Er polyhedra share edges with one another and form chains; no two Al share an anion; the Pb polyhedra share edges with one another and form isolated groups. All the bonds between cations and anions together form a three-dimensional network.
Volume 31.32 Å³/atom. Energy +18.1 meV/atom above DFT's lowest, where the learned potential had +19.3 above its own lowest of these.
On the final k-mesh, 3×3×2, the largest force is 0.012 eV/Å.
The gap is 3.54 eV, and direct.
The valence top lies at Γ, and is 96% Br p. Its inverse masses along x, y and z are 0.23, 0.41 and 0.53 per electron mass.
The conduction bottom lies at Γ, and is 78% Er d, 6% Br d, 5% Br p, 4% Pb p and 4% Er s. Its inverse masses along x, y and z are 2.58, 0.14 and 0.06 per electron mass.
The relaxation and the bands in r²SCAN+rVV10 took 33.62 CPU core-hours.

S327, an ordered state, has 26 atoms in the cell that was calculated.
Relaxed:
P1; a 8.535, b 8.593, c 10.907, α 92.4, β 98.1, γ 90.1
Li 0.050 0.300 0.389
Li 0.551 0.286 0.181
Er 0.450 0.048 0.522
Er 0.605 0.538 0.529
Al 0.883 0.044 0.013
Al 0.163 0.534 0.021
Pb 0.869 0.815 0.330
Pb 0.212 0.763 0.728
Br 0.308 0.761 0.016
Br 0.729 0.263 0.009
Br 0.615 0.565 0.273
Br 0.442 0.018 0.769
Br 0.104 0.055 0.524
Br 0.952 0.536 0.510
Br 0.334 0.743 0.460
Br 0.708 0.249 0.605
Br 0.351 0.333 0.419
Br 0.578 0.028 0.292
Br 0.725 0.842 0.581
Br 0.479 0.548 0.748
Br 0.749 0.816 0.034
Br 0.312 0.312 0.018
Br 0.983 0.525 0.843
Br 0.064 0.066 0.198
Br 0.004 0.041 0.839
Br 0.047 0.536 0.201
Li has 4 or 5 Br at 2.53–2.94 Å; Er has 7 Br at 2.73–2.99 Å; Al has 4 Br at 2.28–2.35 Å; Pb has 7 or 8 Br at 2.91–3.46 Å (uncounted ones from 3.54).
By those neighbours, no two Li share an anion; the Er polyhedra share edges with one another and form chains; no two Al share an anion; the Pb polyhedra share corners with one another and form isolated groups. All the bonds between cations and anions together form a three-dimensional network.
Volume 30.43 Å³/atom. Energy +21.1 meV/atom above DFT's lowest, where the learned potential had +21.1 above its own lowest of these.
On the final k-mesh, 3×3×2, the largest force is 0.019 eV/Å.
The gap is 4.11 eV, and direct.
The valence top lies at Y, and is 89% Br p and 8% Pb s. Its inverse masses along x, y and z are 0.54, 0.43 and 0.38 per electron mass.
The conduction bottom lies at Y, and is 45% Pb p, 26% Er d, 15% Br p, 5% Br d and 5% Br s. Its inverse masses along x, y and z are 0.55, 0.04 and 0.55 per electron mass.
The relaxation and the bands in r²SCAN+rVV10 took 47.23 CPU core-hours.

S42, an ordered state, has 26 atoms in the cell that was calculated.
Relaxed:
P1; a 8.392, b 9.954, c 10.584, α 90.1, β 105.9, γ 91.5
Li 0.989 0.919 0.676
Li 0.542 0.451 0.622
Er 0.138 0.373 0.063
Er 0.834 0.701 0.929
Al 0.219 0.760 0.517
Al 0.748 0.229 0.513
Pb 0.625 0.365 0.111
Pb 0.992 0.996 0.208
Br 0.392 0.554 0.161
Br 0.672 0.853 0.063
Br 0.250 0.530 0.519
Br 0.291 0.850 0.726
Br 0.935 0.800 0.436
Br 0.861 0.197 0.987
Br 0.213 0.240 0.296
Br 0.947 0.553 0.167
Br 0.741 0.457 0.468
Br 0.672 0.113 0.313
Br 0.558 0.191 0.631
Br 0.111 0.868 0.005
Br 0.723 0.815 0.693
Br 0.022 0.516 0.832
Br 0.012 0.169 0.625
Br 0.566 0.518 0.862
Br 0.344 0.867 0.376
Br 0.334 0.212 0.963
Li has 4 Br at 2.48–2.72 Å; Er has 6 Br at 2.67–2.86 Å; Al has 4 Br at 2.29–2.35 Å; Pb has 6 or 7 Br at 2.89–3.41 Å.
By those neighbours, no two Li share an anion; the Er polyhedra share edges with one another and form isolated groups; no two Al share an anion; the Pb polyhedra share edges with one another and form isolated groups. All the bonds between cations and anions together form a three-dimensional network.
Volume 32.69 Å³/atom. Energy +11.1 meV/atom above DFT's lowest, where the learned potential had +10.2 above its own lowest of these.
On the final k-mesh, 3×3×3, the largest force is 0.016 eV/Å.
The gap is 4.21 eV, and the smallest direct one 4.24 eV.
The valence top lies at Z, and is 85% Br p and 13% Pb s. Its inverse masses along x, y and z are -0.06, -0.26 and 0.41 per electron mass.
The conduction bottom lies at X, and is 53% Pb p, 19% Br p, 16% Er d, 6% Br s and 4% Br d. Its inverse masses along x, y and z are 0.83, 0.20 and 0.29 per electron mass.
The relaxation and the bands in r²SCAN+rVV10 took 39.15 CPU core-hours.

S43, an ordered state, has 52 atoms in the cell that was calculated.
Relaxed:
P1; a 9.950, b 10.563, c 16.720, α 74.5, β 88.9, γ 89.9
Li 0.056 0.227 0.016
Li 0.550 0.365 0.275
Li 0.088 0.308 0.503
Li 0.559 0.365 0.776
Er 0.636 0.921 0.075
Er 0.305 0.058 0.423
Er 0.635 0.924 0.576
Er 0.307 0.058 0.923
Al 0.244 0.469 0.110
Al 0.776 0.471 0.380
Al 0.249 0.470 0.617
Al 0.778 0.471 0.882
Pb 0.641 0.874 0.320
Pb 0.012 0.779 0.503
Pb 0.644 0.878 0.819
Pb 0.013 0.772 0.002
Br 0.455 0.823 0.202
Br 0.153 0.921 0.343
Br 0.474 0.464 0.128
Br 0.154 0.260 0.151
Br 0.206 0.549 0.475
Br 0.811 0.999 0.438
Br 0.767 0.687 0.109
Br 0.454 0.820 0.481
Br 0.548 0.518 0.377
Br 0.892 0.671 0.342
Br 0.811 0.353 0.284
Br 0.142 0.978 0.064
Br 0.187 0.291 0.369
Br 0.492 0.153 0.019
Br 0.837 0.361 0.015
Br 0.487 0.123 0.290
Br 0.140 0.609 0.176
Br 0.797 0.020 0.176
Br 0.455 0.827 0.703
Br 0.153 0.924 0.842
Br 0.479 0.468 0.630
Br 0.158 0.262 0.655
Br 0.207 0.557 0.969
Br 0.812 0.002 0.939
Br 0.769 0.691 0.613
Br 0.455 0.820 0.979
Br 0.550 0.517 0.877
Br 0.892 0.672 0.844
Br 0.817 0.354 0.786
Br 0.140 0.982 0.563
Br 0.179 0.287 0.878
Br 0.490 0.155 0.518
Br 0.837 0.360 0.512
Br 0.487 0.127 0.790
Br 0.144 0.613 0.680
Br 0.796 0.026 0.675
Li has 4 Br at 2.48–2.72 Å; Er has 6 Br at 2.66–2.87 Å; Al has 4 Br at 2.29–2.34 Å; Pb has 6 or 7 Br at 2.89–3.43 Å.
By those neighbours, no two Li share an anion; the Er polyhedra share edges with one another and form isolated groups; no two Al share an anion; the Pb polyhedra share edges with one another and form isolated groups. All the bonds between cations and anions together form a three-dimensional network.
Volume 32.57 Å³/atom. Energy +10.9 meV/atom above DFT's lowest, where the learned potential had +10.4 above its own lowest of these.
On the final k-mesh, 3×3×2, the largest force is 0.023 eV/Å.
The gap is 4.17 eV, and the smallest direct one 4.18 eV.
The valence top lies at k = (0.333, 0.000, 0.000) in the calculated cell's axes, and is 87% Br p and 11% Pb s. Its inverse masses along x, y and z are 0.13, 0.59 and 0.42 per electron mass.
The conduction bottom lies at k = (0.000, 0.333, 0.000) in the calculated cell's axes, and is 53% Pb p, 20% Br p, 14% Er d, 6% Br s and 4% Br d. Its inverse masses along x, y and z are 0.04, 0.29 and 0.70 per electron mass.
The relaxation and the bands in r²SCAN+rVV10 took 3854 s on 60 CPU cores (Intel(R) Xeon(R) Processor).

S7, an ordered state, has 26 atoms in the cell that was calculated.
Its relaxation, from the learned potential's structure, with the volume in Å³/atom, the pressure in GPa, the largest force in eV/Å and the energy in meV/atom above the last step's:
31.364 +0.40 0.153 +0.83
31.995 +0.13 0.152 +0.82
31.657 +0.03 0.024 0.00
Relaxed:
P1; a 7.881, b 9.878, c 11.104, α 85.8, β 72.7, γ 89.2
Li 0.484 0.578 0.629
Li 0.383 0.637 0.058
Er 0.837 0.647 0.088
Er 0.176 0.335 0.941
Al 0.812 0.240 0.521
Al 0.210 0.752 0.504
Pb 0.996 0.987 0.805
Pb 0.013 0.017 0.229
Br 0.557 0.485 0.175
Br 0.346 0.158 0.063
Br 0.784 0.473 0.514
Br 0.715 0.156 0.732
Br 0.107 0.182 0.435
Br 0.145 0.825 0.002
Br 0.767 0.777 0.305
Br 0.073 0.471 0.167
Br 0.265 0.524 0.510
Br 0.305 0.838 0.294
Br 0.376 0.841 0.623
Br 0.871 0.165 0.026
Br 0.255 0.212 0.721
Br 0.966 0.528 0.858
Br 0.918 0.814 0.593
Br 0.462 0.507 0.853
Br 0.655 0.148 0.402
Br 0.660 0.828 0.969
Li has 4 or 5 Br at 2.49–2.86 Å; Er has 6 Br at 2.64–2.90 Å; Al has 4 Br at 2.29–2.34 Å; Pb has 7 Br at 2.95–3.44 Å.
By those neighbours, the Li polyhedra share corners with one another and form isolated groups; the Er polyhedra share edges with one another and form isolated groups; no two Al share an anion; the Pb polyhedra share edges with one another and form isolated groups. All the bonds between cations and anions together form a three-dimensional network.

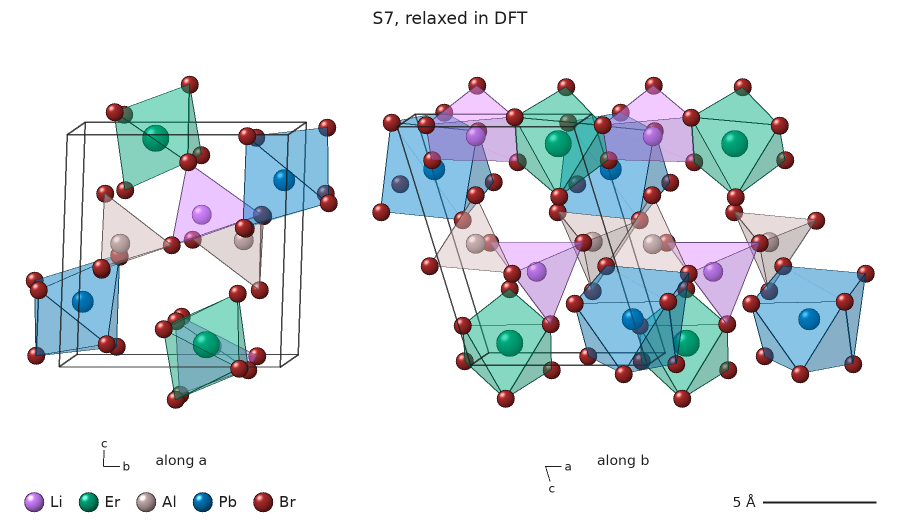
S7, relaxed in DFT, seen along a (left) and along b (right), with its conventional cell outlined. Polyhedra are drawn round Li, Er, Al and Pb.

Volume 31.66 Å³/atom. Energy +4.2 meV/atom above DFT's lowest, where the learned potential had +5.8 above its own lowest of these.
On the final k-mesh, 3×3×2, the largest force is 0.025 eV/Å.
The gap is 3.85 eV, and the smallest direct one 3.88 eV.
The valence top lies at 0.5 of the way from R_2 to Γ, and is 90% Br p and 8% Pb s. Its inverse masses along x, y and z are 0.28, 0.31 and 0.40 per electron mass.
The conduction bottom lies at X, and is 63% Pb p, 15% Br p, 10% Br s, 5% Br d and 4% Er d. Its inverse masses along x, y and z are 1.20, 0.27 and 1.49 per electron mass.
The relaxation and the bands in r²SCAN+rVV10 took 1546 s on 60 CPU cores (Intel(R) Xeon(R) Processor).
The bands nearest the valence top, in eV from it:
Γ: -0.51 -0.46 -0.43 -0.34 -0.28 -0.25 -0.24 -0.06 3.94 4.26 4.41 4.57 4.65 4.80 4.89 4.96
X: -0.55 -0.50 -0.44 -0.36 -0.31 -0.24 -0.22 -0.01 3.87 4.22 4.46 4.58 4.63 4.81 4.88 4.90
Y: -0.60 -0.52 -0.51 -0.42 -0.37 -0.30 -0.23 0.00 4.13 4.39 4.47 4.60 4.75 4.96 5.05 5.15
Z: -0.53 -0.48 -0.44 -0.36 -0.28 -0.26 -0.24 -0.11 4.09 4.22 4.43 4.53 4.72 4.81 4.86 4.93
R_2: -0.67 -0.58 -0.51 -0.43 -0.34 -0.24 -0.14 -0.01 4.19 4.46 4.51 4.62 4.73 4.80 4.92 5.09
T_2: -0.66 -0.58 -0.52 -0.48 -0.38 -0.32 -0.19 0.01 4.15 4.41 4.47 4.61 4.68 4.88 5.01 5.18
U_2: -0.56 -0.52 -0.45 -0.36 -0.33 -0.27 -0.25 -0.06 4.10 4.21 4.48 4.54 4.69 4.83 4.87 5.00
V_2: -0.64 -0.57 -0.53 -0.37 -0.34 -0.28 -0.20 -0.03 4.12 4.43 4.52 4.59 4.81 4.85 4.90 5.16
0.5 of the way from Γ to X: -0.53 -0.48 -0.44 -0.34 -0.29 -0.26 -0.23 -0.03 3.90 4.24 4.43 4.57 4.66 4.79 4.87 4.94
0.5 of the way from Y to Γ: -0.56 -0.52 -0.42 -0.40 -0.34 -0.31 -0.21 -0.03 4.04 4.35 4.43 4.56 4.69 4.89 4.99 5.05
0.5 of the way from Γ to Z: -0.52 -0.47 -0.43 -0.35 -0.28 -0.26 -0.23 -0.09 4.02 4.22 4.42 4.56 4.69 4.80 4.87 4.95
0.5 of the way from R_2 to Γ: -0.56 -0.53 -0.46 -0.43 -0.33 -0.32 -0.21 0.02 4.08 4.34 4.45 4.56 4.65 4.84 4.90 5.02
0.5 of the way from Γ to T_2: -0.56 -0.54 -0.47 -0.45 -0.37 -0.28 -0.20 0.00 4.07 4.32 4.44 4.57 4.67 4.85 4.96 5.05
0.5 of the way from U_2 to Γ: -0.55 -0.51 -0.44 -0.35 -0.31 -0.27 -0.24 -0.05 4.00 4.22 4.43 4.57 4.66 4.83 4.86 4.97
0.5 of the way from Γ to V_2: -0.59 -0.54 -0.48 -0.40 -0.33 -0.28 -0.20 -0.05 4.00 4.34 4.48 4.58 4.72 4.88 4.95 5.03
The density of states per eV and atom, smeared by 0.1 eV, against the energy in eV from the valence top. An orbital's share counts only what lies in the atoms' spheres. Energies with no states are left out. Columns: total, Al s, Br p, Br d, Er d, Pb s, Pb p.
-7.4: 0.01 0.00 0.00 0.00 0.00 0.01 0.00
-7.2: 0.25 0.00 0.02 0.00 0.00 0.15 0.00
-7.0: 0.27 0.00 0.02 0.00 0.00 0.16 0.00
-6.8: 0.22 0.00 0.01 0.00 0.00 0.13 0.00
-6.6: 0.01 0.00 0.00 0.00 0.00 0.00 0.00
-5.2: 0.01 0.00 0.00 0.00 0.00 0.00 0.00
-5.0: 0.22 0.03 0.08 0.00 0.00 0.00 0.00
-4.8: 0.44 0.07 0.15 0.00 0.00 0.00 0.00
-4.6: 0.10 0.02 0.04 0.00 0.00 0.00 0.00
-3.6: 0.01 0.00 0.00 0.00 0.00 0.00 0.00
-3.4: 0.23 0.00 0.10 0.00 0.00 0.00 0.00
-3.2: 0.76 0.00 0.35 0.00 0.00 0.00 0.01
-3.0: 1.09 0.00 0.50 0.00 0.01 0.00 0.01
-2.8: 1.10 0.00 0.51 0.00 0.01 0.00 0.01
-2.6: 0.87 0.00 0.41 0.00 0.02 0.00 0.02
-2.4: 0.95 0.00 0.46 0.00 0.03 0.00 0.01
-2.2: 1.03 0.00 0.51 0.00 0.04 0.00 0.01
-2.0: 1.18 0.00 0.61 0.00 0.05 0.00 0.01
-1.8: 1.30 0.00 0.70 0.00 0.05 0.00 0.01
-1.6: 1.39 0.00 0.76 0.00 0.04 0.01 0.01
-1.4: 1.39 0.00 0.78 0.00 0.03 0.01 0.01
-1.2: 1.45 0.00 0.84 0.00 0.02 0.01 0.01
-1.0: 1.59 0.00 0.95 0.00 0.02 0.01 0.00
-0.8: 1.88 0.00 1.14 0.00 0.02 0.01 0.00
-0.6: 1.51 0.00 0.93 0.00 0.01 0.01 0.00
-0.4: 1.14 0.00 0.70 0.00 0.01 0.03 0.00
-0.2: 0.80 0.00 0.49 0.00 0.01 0.03 0.00
0.0: 0.33 0.00 0.20 0.00 0.00 0.02 0.00
0.2: 0.02 0.00 0.01 0.00 0.00 0.00 0.00
3.8: 0.03 0.00 0.00 0.00 0.00 0.00 0.01
4.0: 0.18 0.00 0.02 0.00 0.01 0.00 0.05
4.2: 0.31 0.00 0.03 0.01 0.01 0.00 0.09
4.4: 0.55 0.00 0.06 0.01 0.05 0.00 0.16
4.6: 0.64 0.00 0.07 0.02 0.10 0.00 0.16
4.8: 0.69 0.00 0.07 0.02 0.22 0.00 0.11
5.0: 0.65 0.00 0.07 0.02 0.24 0.00 0.08
5.2: 0.58 0.01 0.06 0.02 0.25 0.00 0.05
5.4: 0.64 0.02 0.07 0.02 0.31 0.00 0.02
5.6: 0.58 0.03 0.07 0.02 0.26 0.00 0.02
5.8: 0.34 0.05 0.07 0.02 0.04 0.00 0.01
6.0: 0.18 0.03 0.04 0.01 0.01 0.00 0.00
6.2: 0.07 0.00 0.01 0.00 0.00 0.00 0.00
6.4: 0.26 0.00 0.02 0.02 0.02 0.00 0.00
6.6: 0.48 0.00 0.04 0.03 0.06 0.00 0.01
6.8: 0.77 0.00 0.06 0.05 0.15 0.00 0.01
7.0: 0.78 0.00 0.07 0.05 0.19 0.00 0.01
7.2: 0.92 0.00 0.10 0.06 0.22 0.00 0.01
7.4: 0.73 0.00 0.09 0.05 0.13 0.00 0.01
7.6: 0.36 0.00 0.04 0.02 0.04 0.00 0.00
7.8: 0.39 0.00 0.04 0.03 0.03 0.00 0.00
8.0: 0.68 0.00 0.06 0.05 0.03 0.00 0.01
8.2: 0.67 0.00 0.06 0.05 0.03 0.00 0.01
8.4: 0.67 0.00 0.06 0.06 0.02 0.00 0.01
8.6: 0.84 0.00 0.07 0.08 0.02 0.00 0.01
8.8: 0.78 0.00 0.06 0.07 0.02 0.00 0.01

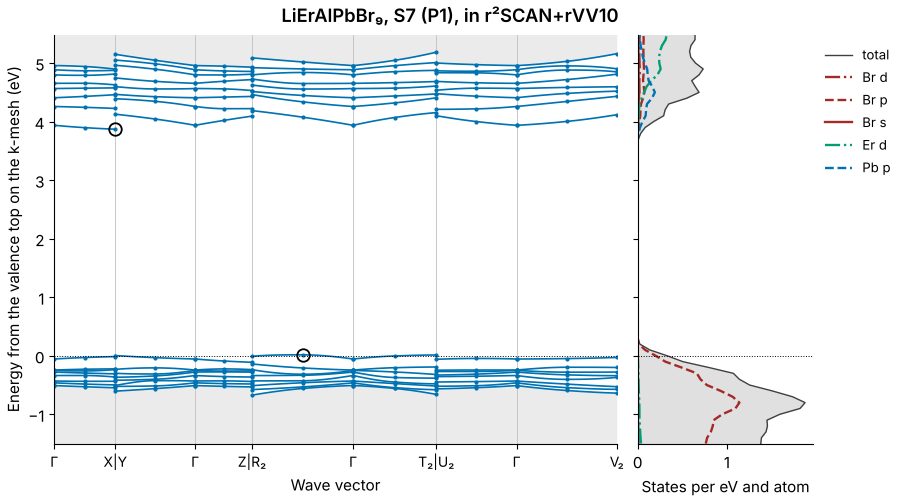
Bands and density of states of S7, in its cell of 26 atoms. The gap is 3.85 eV and indirect. The valence top lies between R₂ and Γ with most weight on Br p, and the conduction bottom at X with most on Pb p. Dots are calculated levels and lines join them in order of energy; only 16 bands round the valence top were kept, and any others lie in the grey areas. Rings mark the band edges.

S9, an ordered state, has 52 atoms in the cell that was calculated.
Its relaxation, from the learned potential's structure, with the volume in Å³/atom, the pressure in GPa, the largest force in eV/Å and the energy in meV/atom above the last step's:
31.370 +0.42 0.160 +1.07
32.001 +0.14 0.159 +0.98
31.736 +0.03 0.025 0.00
Relaxed:
P1; a 11.051, b 12.660, c 12.694, α 102.8, β 103.7, γ 97.5
Li 0.386 0.930 0.523
Li 0.954 0.857 0.510
Li 0.614 0.542 0.987
Li 0.959 0.355 0.004
Er 0.069 0.902 0.252
Er 0.926 0.077 0.738
Er 0.075 0.402 0.762
Er 0.933 0.580 0.247
Al 0.511 0.707 0.477
Al 0.493 0.263 0.519
Al 0.507 0.212 0.979
Al 0.486 0.768 0.023
Pb 0.787 0.479 0.512
Pb 0.210 0.481 0.491
Pb 0.791 0.988 0.014
Pb 0.218 0.994 0.991
Br 0.162 0.957 0.481
Br 0.048 0.902 0.741
Br 0.506 0.845 0.387
Br 0.722 0.713 0.569
Br 0.422 0.036 0.860
Br 0.987 0.336 0.518
Br 0.292 0.002 0.233
Br 0.153 0.200 0.739
Br 0.504 0.131 0.617
Br 0.280 0.258 0.433
Br 0.613 0.237 0.394
Br 0.017 0.642 0.486
Br 0.710 0.973 0.768
Br 0.846 0.781 0.273
Br 0.577 0.943 0.138
Br 0.836 0.017 0.517
Br 0.392 0.749 0.605
Br 0.946 0.074 0.253
Br 0.163 0.452 0.984
Br 0.047 0.401 0.240
Br 0.498 0.344 0.881
Br 0.720 0.219 0.067
Br 0.422 0.532 0.363
Br 0.984 0.838 0.016
Br 0.293 0.506 0.733
Br 0.157 0.704 0.240
Br 0.490 0.632 0.115
Br 0.278 0.764 0.929
Br 0.610 0.725 0.900
Br 0.012 0.141 0.983
Br 0.711 0.480 0.266
Br 0.845 0.281 0.774
Br 0.578 0.439 0.639
Br 0.842 0.526 0.020
Br 0.388 0.237 0.105
Br 0.944 0.570 0.750
Li has 4 or 5 Br at 2.49–2.86 Å; Er has 6 Br at 2.64–2.92 Å; Al has 4 Br at 2.29–2.33 Å; Pb has 7 Br at 2.92–3.50 Å.
By those neighbours, the Li polyhedra share corners with one another and form isolated groups; the Er polyhedra share edges with one another and form isolated groups; no two Al share an anion; the Pb polyhedra share edges with one another and form isolated groups. All the bonds between cations and anions together form a three-dimensional network.

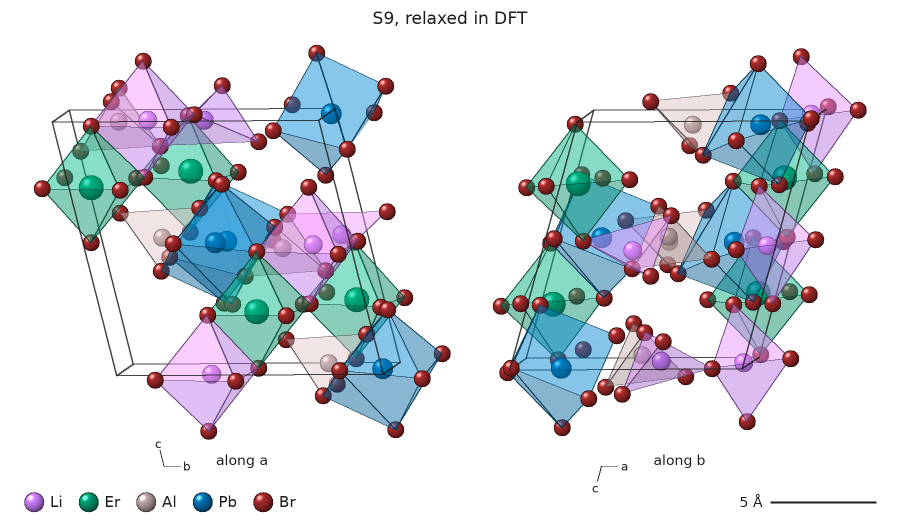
S9, relaxed in DFT, seen along a (left) and along b (right), with its conventional cell outlined. Polyhedra are drawn round Li, Er, Al and Pb.

Volume 31.74 Å³/atom. Energy +4.5 meV/atom above DFT's lowest, where the learned potential had +5.9 above its own lowest of these.
On the final k-mesh, 2×2×2, the largest force is 0.056 eV/Å.
The gap is 3.83 eV, and direct.
The valence top lies at k = (0.000, 0.500, 0.500) in the calculated cell's axes, and is 93% Br p and 5% Pb s. Its inverse masses along x, y and z are 0.27, 0.02 and 0.41 per electron mass.
The conduction bottom lies at k = (0.000, 0.500, 0.500) in the calculated cell's axes, and is 64% Pb p, 15% Br p, 11% Br s, 4% Br d and 4% Er d. Its inverse masses along x, y and z are 1.49, 0.84 and 0.67 per electron mass.
The relaxation and the bands in r²SCAN+rVV10 took 3871 s on 60 CPU cores (Intel(R) Xeon(R) Processor).
The density of states per eV and atom, smeared by 0.1 eV, against the energy in eV from the valence top. An orbital's share counts only what lies in the atoms' spheres. Energies with no states are left out. Columns: total, Al s, Br p, Br d, Er d, Pb s, Pb p.
-7.4: 0.02 0.00 0.00 0.00 0.00 0.01 0.00
-7.2: 0.28 0.00 0.02 0.00 0.00 0.16 0.00
-7.0: 0.34 0.00 0.02 0.00 0.00 0.20 0.00
-6.8: 0.13 0.00 0.01 0.00 0.00 0.07 0.00
-5.0: 0.25 0.04 0.09 0.00 0.00 0.00 0.00
-4.8: 0.48 0.07 0.17 0.00 0.00 0.00 0.00
-4.6: 0.04 0.01 0.01 0.00 0.00 0.00 0.00
-3.6: 0.01 0.00 0.00 0.00 0.00 0.00 0.00
-3.4: 0.26 0.00 0.12 0.00 0.00 0.00 0.01
-3.2: 0.89 0.00 0.41 0.00 0.01 0.00 0.01
-3.0: 1.14 0.00 0.53 0.00 0.01 0.00 0.01
-2.8: 1.07 0.00 0.50 0.00 0.01 0.00 0.01
-2.6: 0.88 0.00 0.42 0.00 0.02 0.00 0.02
-2.4: 0.93 0.00 0.46 0.00 0.03 0.00 0.01
-2.2: 1.05 0.00 0.53 0.00 0.04 0.00 0.01
-2.0: 1.22 0.00 0.63 0.00 0.05 0.00 0.01
-1.8: 1.30 0.00 0.70 0.00 0.05 0.00 0.01
-1.6: 1.39 0.00 0.76 0.00 0.04 0.01 0.01
-1.4: 1.43 0.00 0.81 0.00 0.03 0.01 0.01
-1.2: 1.43 0.00 0.83 0.00 0.02 0.01 0.00
-1.0: 1.79 0.00 1.07 0.00 0.02 0.01 0.00
-0.8: 1.75 0.00 1.07 0.00 0.02 0.01 0.00
-0.6: 1.38 0.00 0.85 0.00 0.01 0.01 0.00
-0.4: 1.16 0.00 0.71 0.00 0.01 0.03 0.00
-0.2: 0.68 0.00 0.42 0.00 0.01 0.03 0.00
0.0: 0.24 0.00 0.15 0.00 0.00 0.01 0.00
0.2: 0.01 0.00 0.01 0.00 0.00 0.00 0.00
3.8: 0.05 0.00 0.00 0.00 0.00 0.00 0.01
4.0: 0.23 0.00 0.02 0.01 0.01 0.00 0.07
4.2: 0.33 0.00 0.04 0.01 0.02 0.00 0.10
4.4: 0.53 0.00 0.06 0.01 0.05 0.00 0.15
4.6: 0.69 0.00 0.07 0.02 0.14 0.00 0.16
4.8: 0.73 0.00 0.07 0.02 0.24 0.00 0.11
5.0: 0.60 0.00 0.06 0.02 0.23 0.00 0.07
5.2: 0.61 0.01 0.07 0.02 0.28 0.00 0.04
5.4: 0.59 0.02 0.06 0.02 0.29 0.00 0.02
5.6: 0.57 0.04 0.08 0.02 0.21 0.00 0.01
5.8: 0.33 0.05 0.07 0.02 0.03 0.00 0.01
6.0: 0.11 0.02 0.03 0.01 0.01 0.00 0.00
6.2: 0.07 0.00 0.01 0.00 0.00 0.00 0.00
6.4: 0.30 0.00 0.02 0.02 0.03 0.00 0.00
6.6: 0.62 0.00 0.05 0.04 0.09 0.00 0.01
6.8: 0.73 0.00 0.06 0.04 0.15 0.00 0.01
7.0: 0.81 0.00 0.08 0.05 0.20 0.00 0.01
7.2: 0.92 0.00 0.10 0.06 0.21 0.00 0.01
7.4: 0.64 0.00 0.07 0.04 0.11 0.00 0.01
7.6: 0.29 0.00 0.03 0.02 0.03 0.00 0.00
7.8: 0.45 0.00 0.04 0.03 0.03 0.00 0.00

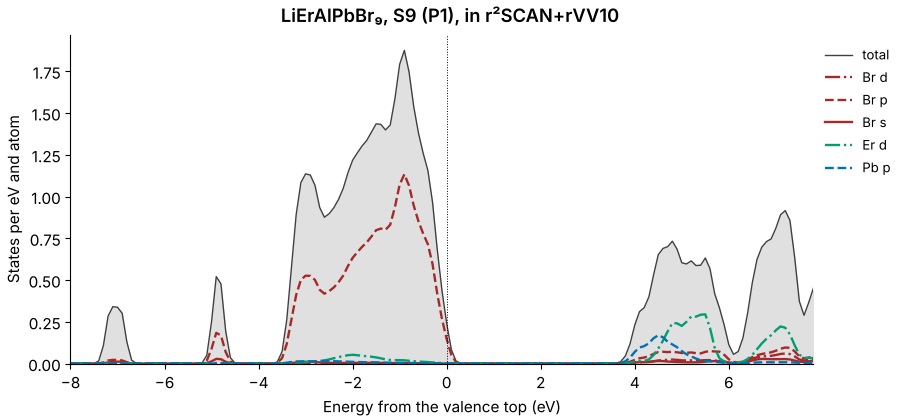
Density of states of S9, smeared by 0.1 eV. The gap on the k-mesh is 3.83 eV. The valence top has most weight on Br p, and the conduction bottom on Pb p. No bands along a path were calculated for this cell of 52 atoms.
